# The search for the structures of CoRe6Au (part 1 of 2)

CoRe6Au is treated as an alloy, with no charges. A search relaxed 29738 starts, in cells of up to 64 atoms, and found 2959 distinct states, numbered from the lowest. These energies come from a learned interatomic potential, not from DFT, and are for static structures at zero pressure. They are in meV per atom above the lowest state. A structure is given by its space group, its conventional cell in Å and degrees, and one atom of each site, with its Wyckoff position and fractional coordinates. Wave vectors and meshes refer to the primitive cell that was calculated, which isn't always the one printed. An atom's neighbours are those within 1.2 times the distance of its nearest, with each distance scaled by the two atoms' covalent radii, and any within the sum of those radii.

## The course of the search

Of the states, 71 lie within 5 meV/atom of the lowest, 120 within 10, 949 within 25, 1643 within 50 and 2383 within 100. After the first search, 3 more lineages each began from starts of their own, and then all were merged. Before the merger the first search ended at 0.0 meV/atom, and the others at 0.0, 0.0 and 0.0. Of the single starts from known types or random cells, 5 relaxed straight to the lowest state, or were merged with one that did; a search can also get there by changing other states. Within 50 meV/atom of it, starts reached 1635 states, 1347 of them only once and 57 twice. By the Chao1 estimate about 15630 more in that range were missed.

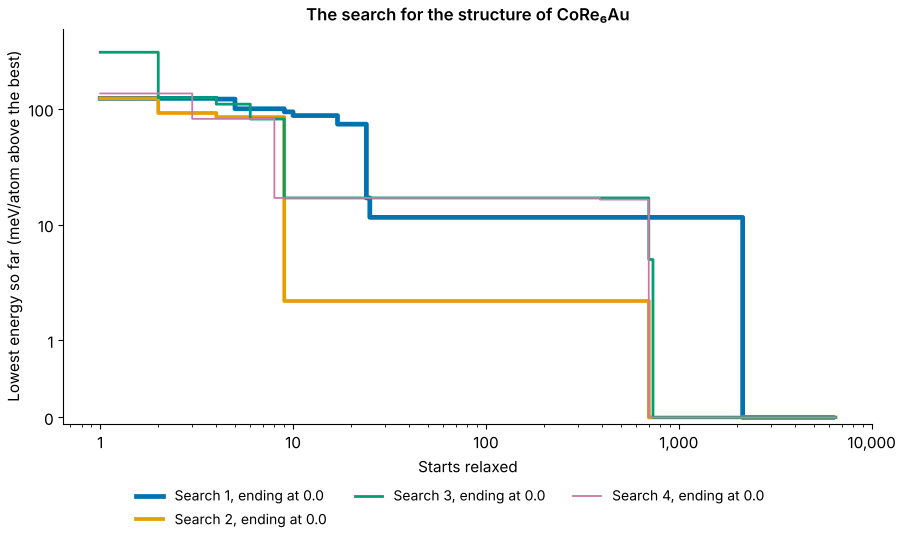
The lowest energy against the number of starts in 4 independent searches, which ended at 0.0, 0.0, 0.0 and 0.0 meV/atom above the lowest state. They were then merged, and 3,960 more starts, not shown, found nothing lower. The energy axis is linear up to 1 meV/atom and logarithmic above.

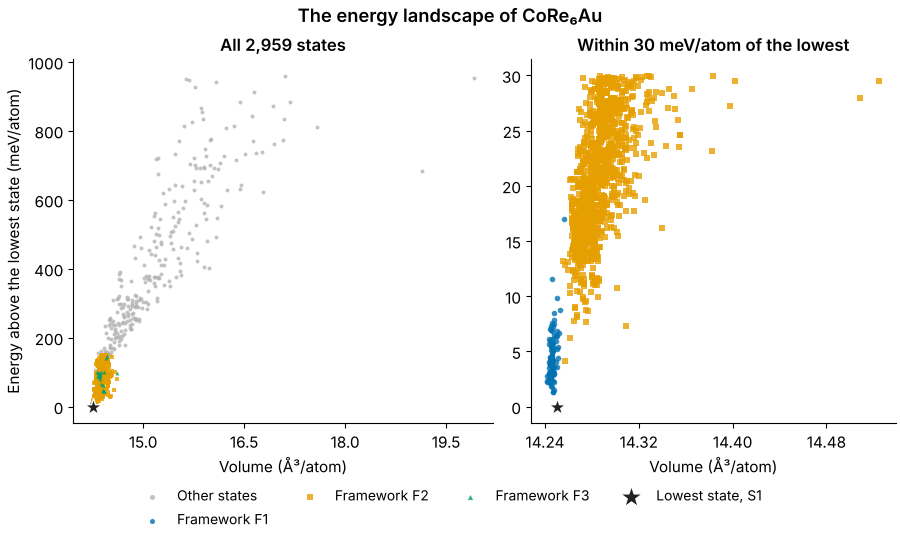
The energy and volume of the 2,959 states that the search relaxed fully, of which 1,232 lie within 30 meV/atom of the lowest. The lowest, S1, has space group Pmmn and 14.25 Å³/atom. Only the lower starts were followed to the end, so high states are under-counted. A framework's colour marks any state that loosely matches its geometry, in a cell of any size.

## The low-lying structures

S1, with 16 atoms in the cell that was calculated:
Pmmn (origin choice 1); a 4.384, b 5.471, c 9.504, α 90.0, β 90.0, γ 90.0
Co 2a 0.000 0.000 0.083
Re 2a 0.000 0.000 0.594
Re 4e 0.500 0.755 0.677
Re 2b 0.000 0.500 0.082
Re 4e 0.500 0.255 0.161
Au 2b 0.000 0.500 0.582
Co has 12 neighbours at 2.68–2.74 Å; Re has 12 neighbours at 2.65–2.93 Å; Au has 12 neighbours at 2.74–2.82 Å.
Volume 14.25 Å³/atom. Energy 0.0 meV/atom.

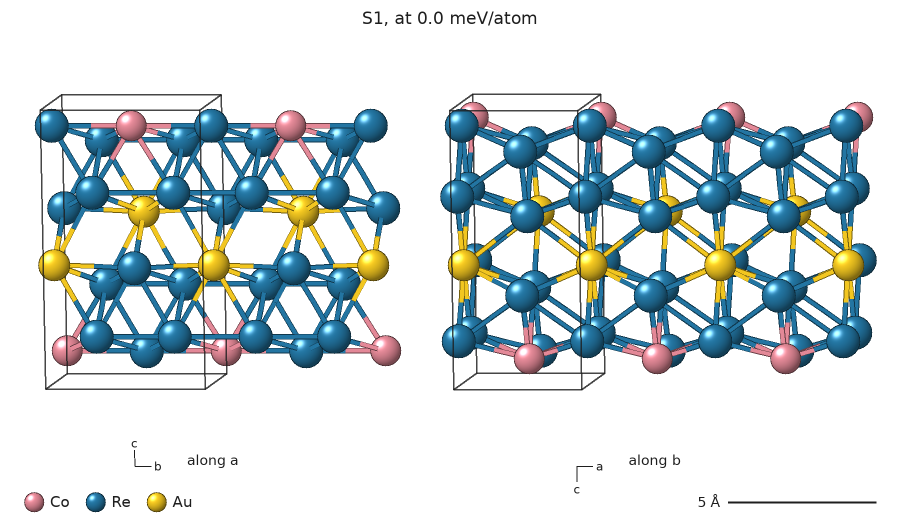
S1, at 0.0 meV/atom, seen along a (left) and along b (right), with its conventional cell outlined.

S2, with 64 atoms in the cell that was calculated:
P1; a 7.015, b 10.456, c 14.030, α 105.2, β 102.6, γ 105.2
Co 0.208 0.666 0.147
Co 0.292 0.332 0.189
Co 0.292 0.833 0.939
Co 0.709 0.666 0.898
Co 0.792 0.832 0.689
Co 0.208 0.666 0.647
Co 0.292 0.832 0.439
Co 0.709 0.666 0.398
Re 0.044 0.833 0.062
Re 0.292 0.588 0.817
Re 0.540 0.073 0.935
Re 0.452 0.162 0.269
Re 0.708 0.423 0.272
Re 0.954 0.911 0.897
Re 0.543 0.341 0.068
Re 0.285 0.072 0.563
Re 0.046 0.588 0.940
Re 0.453 0.664 0.020
Re 0.209 0.910 0.770
Re 0.966 0.423 0.152
Re 0.542 0.831 0.814
Re 0.791 0.587 0.566
Re 0.047 0.081 0.186
Re 0.960 0.161 0.023
Re 0.216 0.425 0.523
Re 0.447 0.913 0.147
Re 0.050 0.341 0.315
Re 0.783 0.077 0.316
Re 0.547 0.588 0.689
Re 0.959 0.667 0.773
Re 0.708 0.910 0.520
Re 0.458 0.423 0.397
Re 0.041 0.830 0.564
Re 0.792 0.584 0.066
Re 0.039 0.072 0.686
Re 0.454 0.155 0.770
Re 0.216 0.423 0.027
Re 0.453 0.910 0.647
Re 0.547 0.343 0.566
Re 0.784 0.073 0.813
Re 0.540 0.581 0.190
Re 0.458 0.666 0.522
Re 0.707 0.912 0.017
Re 0.460 0.425 0.901
Re 0.538 0.831 0.316
Re 0.293 0.584 0.315
Re 0.540 0.074 0.436
Re 0.954 0.156 0.521
Re 0.715 0.426 0.774
Re 0.956 0.911 0.401
Re 0.046 0.343 0.817
Re 0.286 0.078 0.065
Re 0.047 0.587 0.439
Re 0.962 0.663 0.274
Re 0.215 0.912 0.271
Re 0.961 0.426 0.651
Au 0.709 0.166 0.148
Au 0.790 0.331 0.939
Au 0.208 0.166 0.398
Au 0.291 0.331 0.689
Au 0.709 0.167 0.648
Au 0.792 0.332 0.439
Au 0.209 0.167 0.897
Au 0.792 0.833 0.189
Co has 12 neighbours at 2.67–2.76 Å; Re has 12 neighbours at 2.62–2.93 Å; Au has 12 neighbours at 2.72–2.81 Å.
Volume 14.25 Å³/atom. Energy +1.3 meV/atom.

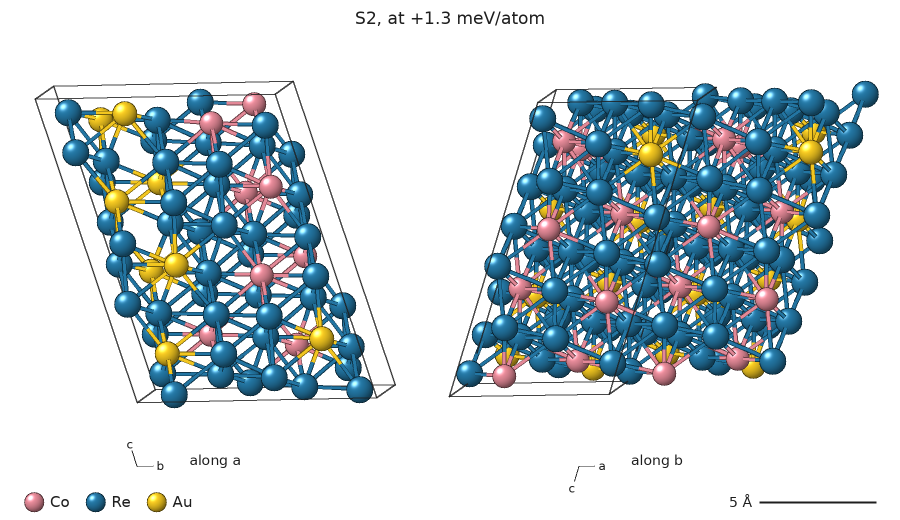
S2, at +1.3 meV/atom, seen along a (left) and along b (right), with its conventional cell outlined.

S3, with 64 atoms in the cell that was calculated:
Cm; a 10.947, b 17.552, c 10.955, α 90.0, β 120.0, γ 90.0
Co 4b 0.416 0.125 0.583
Co 2a 0.083 0.000 0.417
Co 2a 0.584 0.000 0.917
Co 4b 0.583 0.250 0.417
Co 4b 0.416 0.625 0.583
Re 4b 0.166 0.125 0.583
Re 2a 0.582 0.000 0.668
Re 2a 0.332 0.000 0.664
Re 4b 0.171 0.125 0.339
Re 4b 0.414 0.127 0.338
Re 2a 0.330 0.000 0.418
Re 4b 0.171 0.125 0.093
Re 2a 0.090 0.000 0.177
Re 2a 0.331 0.000 0.173
Re 4b 0.663 0.123 0.826
Re 4b 0.413 0.123 0.826
Re 2a 0.333 0.000 0.908
Re 4b 0.583 0.750 0.662
Re 4b 0.329 0.750 0.662
Re 4b 0.334 0.750 0.418
Re 4b 0.591 0.250 0.176
Re 4b 0.335 0.750 0.176
Re 4b 0.328 0.750 0.907
Re 4b 0.667 0.127 0.585
Re 2a 0.083 0.000 0.661
Re 2a 0.831 0.000 0.665
Re 4b 0.673 0.127 0.337
Re 4b 0.417 0.625 0.339
Re 2a 0.837 0.000 0.417
Re 4b 0.669 0.123 0.088
Re 2a 0.590 0.000 0.168
Re 2a 0.832 0.000 0.172
Re 4b 0.165 0.125 0.824
Re 4b 0.409 0.625 0.824
Re 2a 0.825 0.000 0.908
Au 4b 0.416 0.625 0.082
Au 4b 0.584 0.750 0.918
Au 2a 0.583 0.000 0.416
Au 4b 0.416 0.125 0.083
Au 2a 0.083 0.000 0.918
Co has 12 neighbours at 2.67–2.76 Å; Re has 12 neighbours at 2.63–2.92 Å; Au has 12 neighbours at 2.72–2.81 Å.
Volume 14.25 Å³/atom. Energy +1.4 meV/atom.

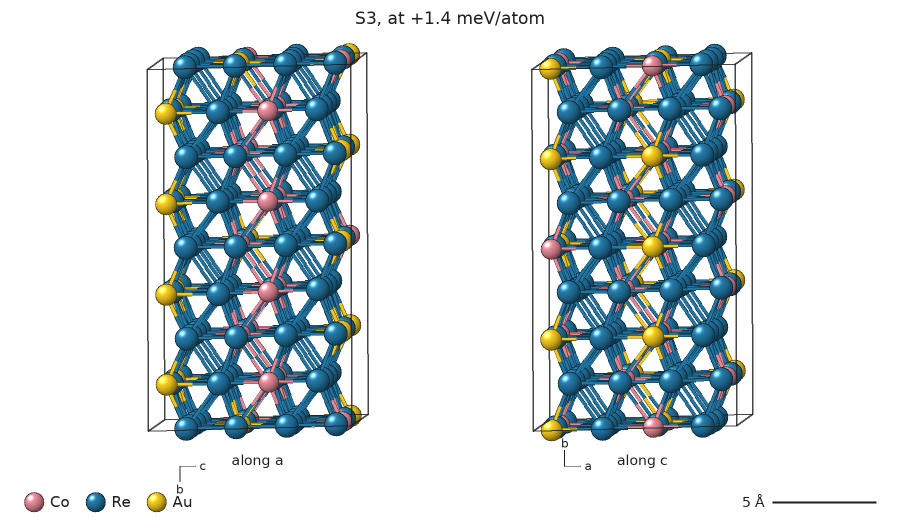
S3, at +1.4 meV/atom, seen along a (left) and along c (right), with its conventional cell outlined.

S4, with 48 atoms in the cell that was calculated:
Pm; a 9.491, b 4.386, c 16.428, α 90.0, β 90.0, γ 90.0
Co 1a 0.918 0.000 0.167
Co 1b 0.082 0.500 0.666
Co 1a 0.916 0.000 0.500
Co 1b 0.583 0.500 0.168
Co 1a 0.915 0.000 0.834
Co 1b 0.083 0.500 0.334
Re 1a 0.416 0.000 0.168
Re 1b 0.323 0.500 0.751
Re 1b 0.323 0.500 0.581
Re 1a 0.674 0.000 0.249
Re 1a 0.677 0.000 0.414
Re 1b 0.593 0.500 0.666
Re 1a 0.917 0.000 0.332
Re 1b 0.838 0.500 0.584
Re 1b 0.837 0.500 0.748
Re 1a 0.160 0.000 0.419
Re 1a 0.164 0.000 0.250
Re 1b 0.081 0.500 0.500
Re 1a 0.406 0.000 0.500
Re 1b 0.333 0.500 0.089
Re 1b 0.327 0.500 0.913
Re 1a 0.676 0.000 0.584
Re 1a 0.676 0.000 0.748
Re 1b 0.590 0.500 0.004
Re 1a 0.916 0.000 0.666
Re 1b 0.833 0.500 0.918
Re 1b 0.830 0.500 0.086
Re 1a 0.160 0.000 0.751
Re 1a 0.160 0.000 0.581
Re 1b 0.080 0.500 0.831
Re 1a 0.407 0.000 0.833
Re 1b 0.322 0.500 0.419
Re 1b 0.330 0.500 0.249
Re 1a 0.673 0.000 0.920
Re 1a 0.670 0.000 0.086
Re 1b 0.593 0.500 0.330
Re 1a 0.910 0.000 0.002
Re 1b 0.835 0.500 0.250
Re 1b 0.839 0.500 0.414
Re 1a 0.166 0.000 0.090
Re 1a 0.162 0.000 0.912
Re 1b 0.084 0.500 0.171
Au 1a 0.418 0.000 0.335
Au 1b 0.581 0.500 0.499
Au 1a 0.417 0.000 0.666
Au 1b 0.581 0.500 0.834
Au 1b 0.083 0.500 0.002
Au 1a 0.415 0.000 0.000
Co has 12 neighbours at 2.66–2.76 Å; Re has 12 neighbours at 2.61–2.95 Å; Au has 12 neighbours at 2.72–2.82 Å.
Volume 14.25 Å³/atom. Energy +1.5 meV/atom.

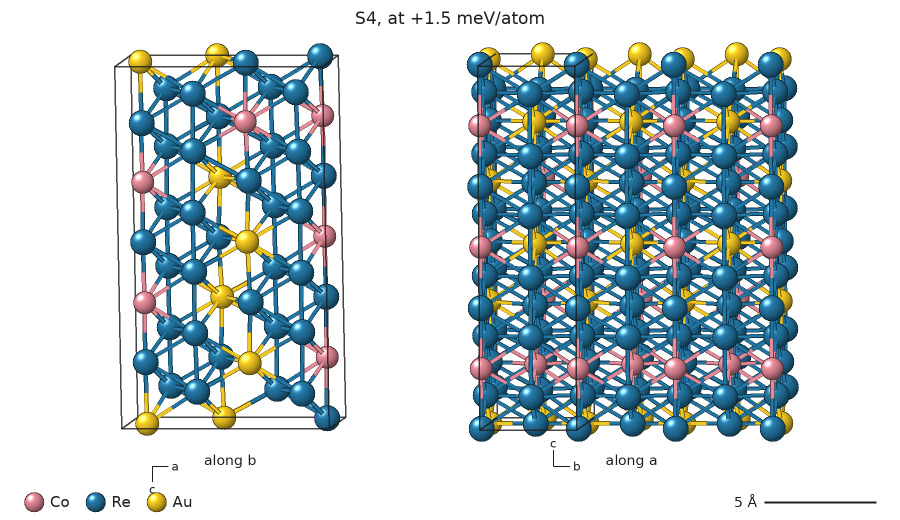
S4, at +1.5 meV/atom, seen along b (left) and along a (right), with its conventional cell outlined.

S5, with 48 atoms in the cell that was calculated:
P1; a 7.016, b 9.487, c 10.345, α 90.0, β 96.8, γ 90.0
Co 0.999 0.916 0.001
Co 0.499 0.083 0.001
Co 0.666 0.916 0.334
Co 0.166 0.082 0.334
Co 0.166 0.583 0.834
Co 0.333 0.916 0.667
Re 0.494 0.592 0.998
Re 0.497 0.673 0.754
Re 0.491 0.162 0.751
Re 0.670 0.323 0.085
Re 0.662 0.837 0.082
Re 0.663 0.914 0.837
Re 0.002 0.411 0.998
Re 0.836 0.162 0.924
Re 0.835 0.673 0.914
Re 0.333 0.835 0.917
Re 0.328 0.328 0.915
Re 0.833 0.081 0.167
Re 0.166 0.592 0.333
Re 0.169 0.673 0.081
Re 0.163 0.161 0.082
Re 0.336 0.324 0.419
Re 0.330 0.837 0.415
Re 0.332 0.916 0.167
Re 0.666 0.407 0.333
Re 0.502 0.160 0.251
Re 0.495 0.675 0.248
Re 0.002 0.837 0.251
Re 0.995 0.323 0.248
Re 0.495 0.081 0.498
Re 0.837 0.591 0.670
Re 0.836 0.675 0.419
Re 0.830 0.162 0.411
Re 0.008 0.331 0.755
Re 0.001 0.831 0.752
Re 0.002 0.914 0.498
Re 0.330 0.412 0.670
Re 0.175 0.162 0.584
Re 0.163 0.673 0.587
Re 0.667 0.833 0.585
Re 0.659 0.327 0.580
Re 0.170 0.082 0.837
Au 0.832 0.582 0.167
Au 0.666 0.416 0.834
Au 0.500 0.582 0.500
Au 0.333 0.417 0.168
Au 0.999 0.416 0.500
Au 0.834 0.083 0.668
Co has 12 neighbours at 2.68–2.76 Å; Re has 12 neighbours at 2.62–2.93 Å; Au has 12 neighbours at 2.72–2.80 Å.
Volume 14.25 Å³/atom. Energy +1.8 meV/atom.

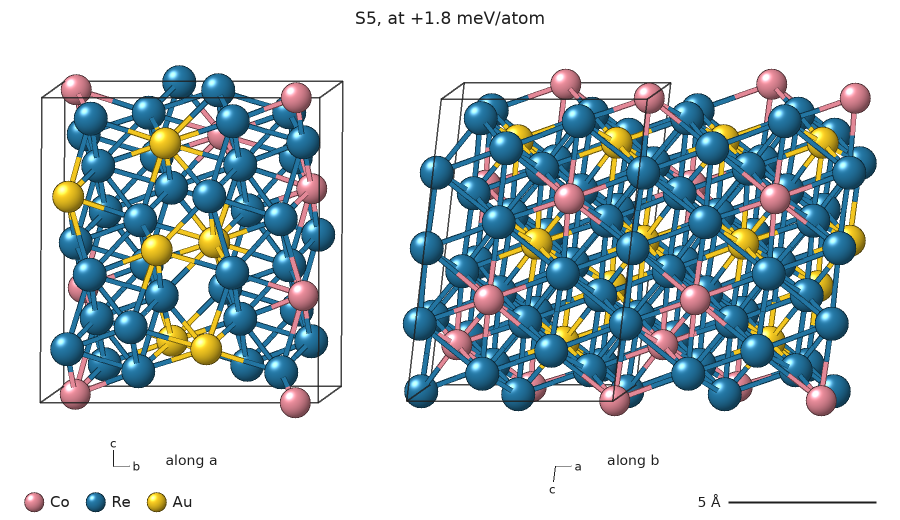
S5, at +1.8 meV/atom, seen along a (left) and along b (right), with its conventional cell outlined.

S6, with 64 atoms in the cell that was calculated:
P-1; a 10.345, b 10.349, c 10.950, α 105.4, β 105.3, γ 116.1
Co 2i 0.896 0.771 0.417
Co 2i 0.604 0.729 0.583
Co 2i 0.646 0.021 0.417
Co 2i 0.646 0.020 0.917
Re 2i 0.643 0.522 0.415
Re 2i 0.858 0.983 0.337
Re 2i 0.605 0.730 0.338
Re 2i 0.897 0.777 0.664
Re 2i 0.854 0.978 0.582
Re 2i 0.146 0.017 0.912
Re 2i 0.849 0.978 0.827
Re 2i 0.096 0.221 0.825
Re 2i 0.647 0.522 0.175
Re 2i 0.359 0.484 0.093
Re 2i 0.400 0.775 0.417
Re 2i 0.602 0.226 0.331
Re 2i 0.355 0.981 0.335
Re 2i 0.891 0.261 0.663
Re 2i 0.887 0.262 0.909
Re 2i 0.602 0.223 0.826
Re 2i 0.845 0.470 0.828
Re 2i 0.646 0.025 0.169
Re 2i 0.362 0.483 0.337
Re 2i 0.598 0.728 0.827
Re 2i 0.893 0.263 0.414
Re 2i 0.847 0.477 0.332
Re 2i 0.396 0.776 0.913
Re 2i 0.111 0.736 0.833
Au 2i 0.896 0.770 0.917
Au 2i 0.604 0.728 0.083
Au 2i 0.145 0.521 0.416
Au 2i 0.146 0.521 0.917
Co has 12 neighbours at 2.67–2.76 Å; Re has 12 neighbours at 2.61–2.91 Å; Au has 12 neighbours at 2.72–2.80 Å.
Volume 14.24 Å³/atom. Energy +1.9 meV/atom.

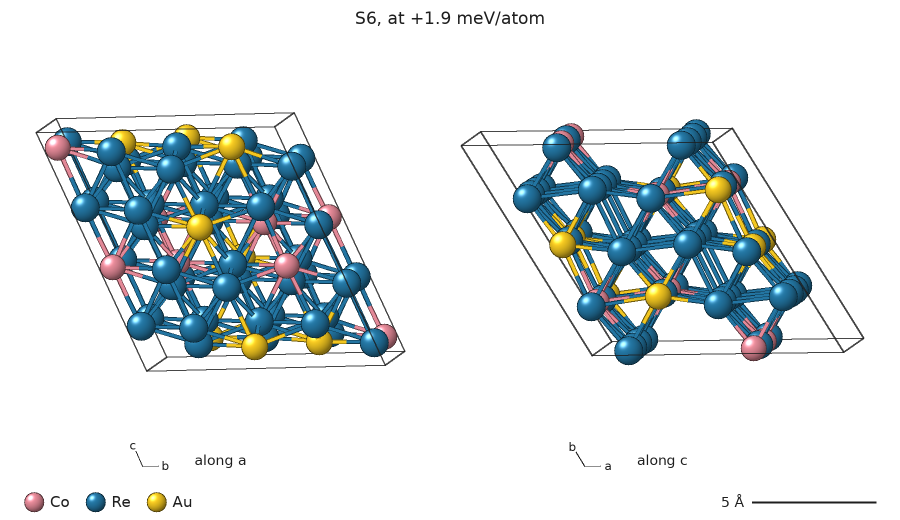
S6, at +1.9 meV/atom, seen along a (left) and along c (right), with its conventional cell outlined.

S7, with 48 atoms in the cell that was calculated:
P-1; a 7.015, b 9.484, c 10.351, α 89.9, β 83.1, γ 90.0
Co 2i 0.083 0.583 0.834
Co 2i 0.583 0.417 0.834
Co 2i 0.917 0.917 0.667
Re 2i 0.589 0.909 0.831
Re 2i 0.583 0.830 0.588
Re 2i 0.591 0.332 0.585
Re 2i 0.412 0.175 0.919
Re 2i 0.420 0.662 0.916
Re 2i 0.416 0.586 0.672
Re 2i 0.080 0.088 0.831
Re 2i 0.247 0.336 0.757
Re 2i 0.248 0.828 0.747
Re 2i 0.750 0.667 0.754
Re 2i 0.755 0.170 0.748
Re 2i 0.249 0.418 0.000
Re 2i 0.914 0.827 0.914
Re 2i 0.919 0.337 0.916
Re 2i 0.243 0.914 0.499
Re 2i 0.075 0.166 0.583
Re 2i 0.088 0.671 0.586
Re 2i 0.085 0.586 0.327
Au 2i 0.251 0.917 0.999
Au 2i 0.416 0.083 0.667
Au 2i 0.751 0.583 0.499
Co has 12 neighbours at 2.69–2.75 Å; Re has 12 neighbours at 2.59–2.91 Å; Au has 12 neighbours at 2.73–2.79 Å.
Volume 14.24 Å³/atom. Energy +2.1 meV/atom.

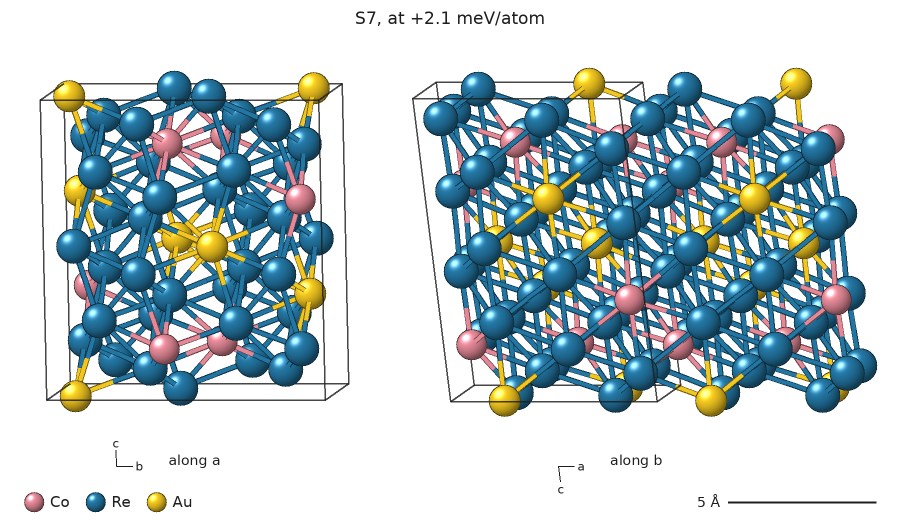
S7, at +2.1 meV/atom, seen along a (left) and along b (right), with its conventional cell outlined.

S8, with 16 atoms in the cell that was calculated:
C2/m; a 12.906, b 5.473, c 8.790, α 90.0, β 132.8, γ 90.0
Co 4i 0.833 0.500 0.958
Re 8j 0.415 0.258 0.285
Re 4i 0.164 0.000 0.036
Re 8j 0.579 0.748 0.199
Re 4i 0.338 0.500 0.457
Au 4i 0.666 0.000 0.541
Co has 12 neighbours at 2.69–2.74 Å; Re has 12 neighbours at 2.59–2.82 Å; Au has 12 neighbours at 2.74–2.77 Å.
Volume 14.24 Å³/atom. Energy +2.2 meV/atom.

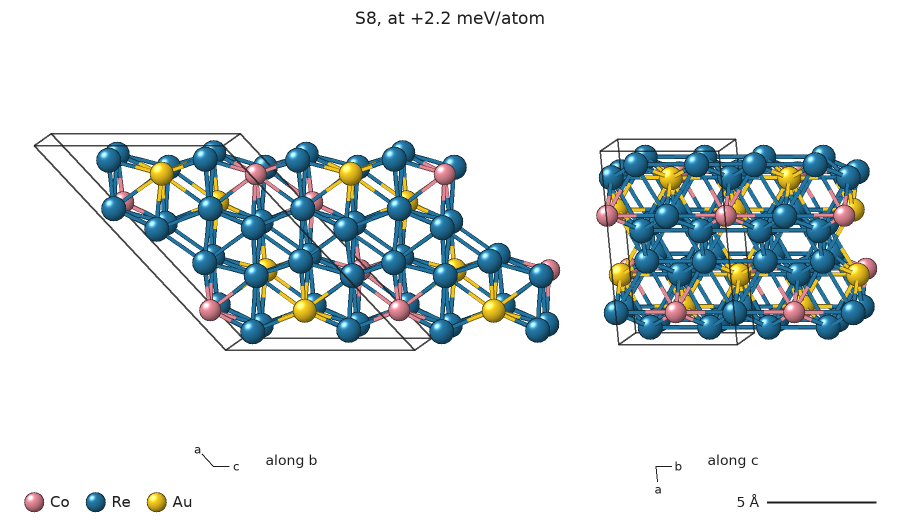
S8, at +2.2 meV/atom, seen along b (left) and along c (right), with its conventional cell outlined.

S9, with 48 atoms in the cell that was calculated:
P21/m; a 9.481, b 4.387, c 16.440, α 90.0, β 90.1, γ 90.0
Co 2e 0.667 0.250 0.000
Co 2e 0.168 0.250 0.500
Co 2e 0.665 0.250 0.334
Re 2e 0.167 0.250 0.001
Re 2e 0.580 0.750 0.082
Re 2e 0.580 0.750 0.918
Re 2e 0.424 0.250 0.248
Re 2e 0.660 0.250 0.166
Re 2e 0.084 0.750 0.921
Re 2e 0.084 0.750 0.080
Re 2e 0.913 0.250 0.257
Re 2e 0.158 0.250 0.338
Re 2e 0.585 0.750 0.418
Re 2e 0.584 0.750 0.250
Re 2e 0.420 0.250 0.420
Re 2e 0.831 0.750 0.338
Re 2e 0.665 0.250 0.498
Re 2e 0.077 0.750 0.256
Re 2e 0.077 0.750 0.419
Re 2e 0.914 0.250 0.418
Re 2e 0.340 0.750 0.164
Au 2e 0.165 0.250 0.169
Au 2e 0.834 0.750 0.167
Au 2e 0.332 0.750 0.333
Co has 12 neighbours at 2.65–2.75 Å; Re has 12 neighbours at 2.61–2.93 Å; Au has 12 neighbours at 2.73–2.81 Å.
Volume 14.25 Å³/atom. Energy +2.2 meV/atom.

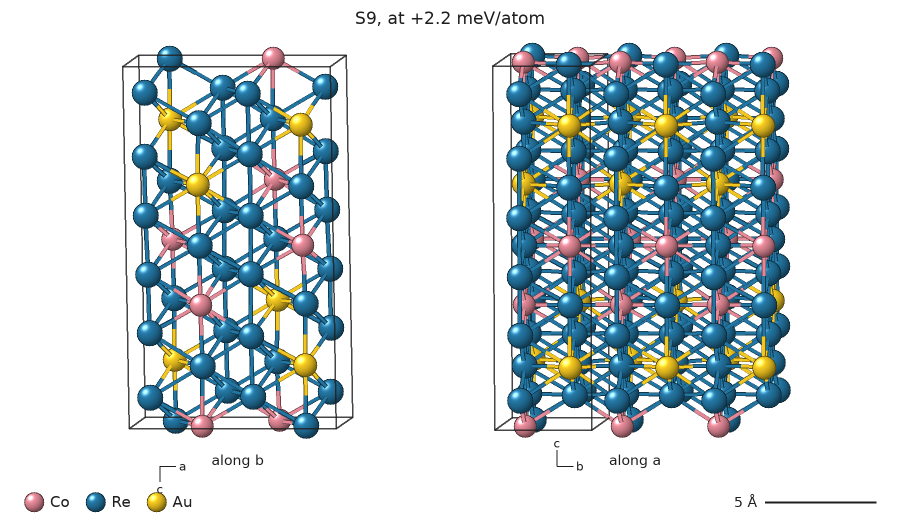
S9, at +2.2 meV/atom, seen along b (left) and along a (right), with its conventional cell outlined.

S10, with 48 atoms in the cell that was calculated:
P1; a 7.020, b 9.480, c 10.347, α 90.1, β 96.9, γ 90.0
Co 0.409 0.258 0.086
Co 0.575 0.924 0.919
Co 0.408 0.758 0.586
Co 0.575 0.425 0.420
Co 0.908 0.924 0.587
Co 0.742 0.758 0.253
Re 0.249 0.428 0.253
Re 0.243 0.514 0.499
Re 0.580 0.008 0.169
Re 0.405 0.169 0.838
Re 0.077 0.673 0.176
Re 0.072 0.756 0.422
Re 0.737 0.758 0.750
Re 0.244 0.011 0.000
Re 0.906 0.514 0.339
Re 0.736 0.171 0.500
Re 0.417 0.677 0.836
Re 0.245 0.926 0.750
Re 0.901 0.927 0.087
Re 0.899 0.005 0.336
Re 0.577 0.514 0.666
Re 0.410 0.672 0.338
Re 0.739 0.169 0.006
Re 0.734 0.254 0.254
Re 0.411 0.253 0.583
Re 0.573 0.004 0.668
Re 0.251 0.508 0.008
Re 0.074 0.171 0.165
Re 0.741 0.676 0.502
Re 0.579 0.925 0.422
Re 0.903 0.432 0.583
Re 0.900 0.513 0.832
Re 0.245 0.005 0.509
Re 0.734 0.677 0.003
Re 0.079 0.166 0.671
Re 0.080 0.251 0.922
Re 0.416 0.755 0.086
Re 0.571 0.509 0.172
Re 0.909 0.007 0.837
Re 0.071 0.677 0.663
Re 0.416 0.176 0.336
Re 0.572 0.429 0.922
Au 0.909 0.424 0.086
Au 0.074 0.258 0.419
Au 0.240 0.424 0.752
Au 0.076 0.757 0.921
Au 0.742 0.258 0.753
Au 0.242 0.925 0.253
Co has 12 neighbours at 2.68–2.75 Å; Re has 12 neighbours at 2.59–2.91 Å; Au has 12 neighbours at 2.73–2.79 Å.
Volume 14.24 Å³/atom. Energy +2.2 meV/atom.

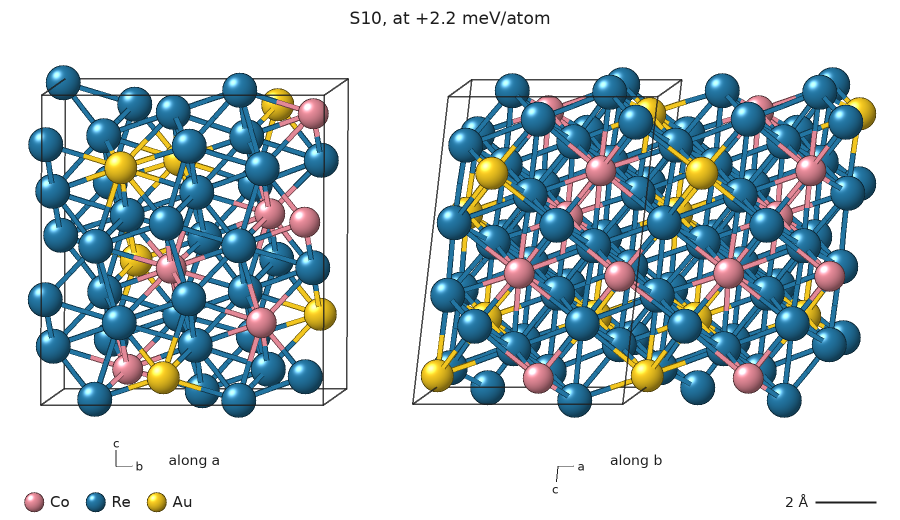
S10, at +2.2 meV/atom, seen along a (left) and along b (right), with its conventional cell outlined.

S11, with 32 atoms in the cell that was calculated:
C2/c; a 8.791, b 10.940, c 9.478, α 90.0, β 90.1, γ 90.0
Co 8f 0.625 0.875 0.917
Re 8f 0.379 0.251 0.329
Re 8f 0.621 0.878 0.413
Re 8f 0.621 0.001 0.668
Re 8f 0.130 0.997 0.169
Re 8f 0.129 0.872 0.414
Re 8f 0.630 0.754 0.165
Au 8f 0.376 0.626 0.083
Co has 12 neighbours at 2.69–2.74 Å; Re has 12 neighbours at 2.59–2.82 Å; Au has 12 neighbours at 2.74–2.77 Å.
Volume 14.24 Å³/atom. Energy +2.3 meV/atom.

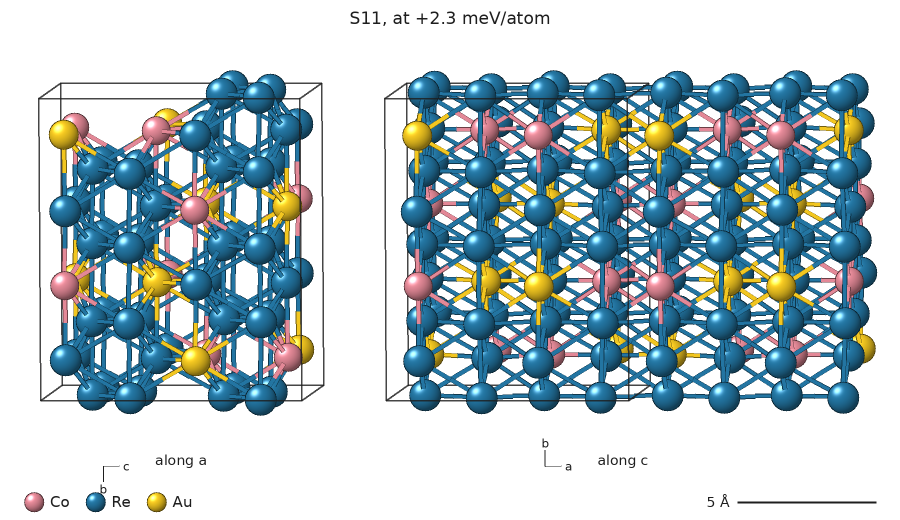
S11, at +2.3 meV/atom, seen along a (left) and along c (right), with its conventional cell outlined.

S12, with 48 atoms in the cell that was calculated:
P-1; a 7.015, b 9.484, c 10.351, α 89.9, β 83.1, γ 90.0
Co 2i 0.417 0.583 0.167
Co 2i 0.251 0.417 0.500
Co 2i 0.250 0.917 0.000
Re 2i 0.918 0.914 0.161
Re 2i 0.914 0.834 0.923
Re 2i 0.260 0.336 0.249
Re 2i 0.079 0.175 0.586
Re 2i 0.751 0.667 0.249
Re 2i 0.742 0.587 0.000
Re 2i 0.750 0.092 0.500
Re 2i 0.914 0.336 0.422
Re 2i 0.582 0.831 0.080
Re 2i 0.085 0.671 0.087
Re 2i 0.421 0.175 0.414
Re 2i 0.914 0.415 0.664
Re 2i 0.247 0.828 0.247
Re 2i 0.586 0.338 0.582
Re 2i 0.581 0.913 0.839
Re 2i 0.744 0.170 0.248
Re 2i 0.422 0.667 0.919
Re 2i 0.420 0.583 0.665
Au 2i 0.583 0.917 0.334
Au 2i 0.084 0.083 0.333
Au 2i 0.082 0.583 0.834
Co has 12 neighbours at 2.69–2.74 Å; Re has 12 neighbours at 2.59–2.90 Å; Au has 12 neighbours at 2.73–2.79 Å.
Volume 14.24 Å³/atom. Energy +2.3 meV/atom.

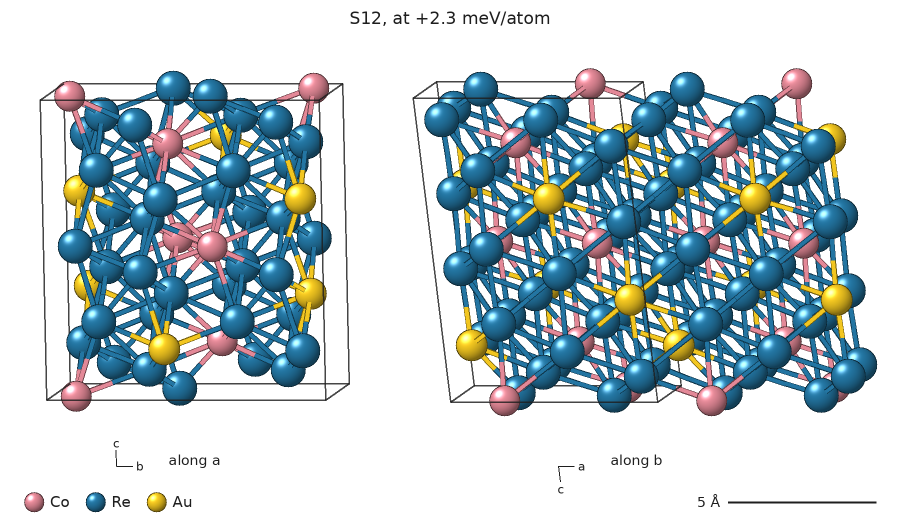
S12, at +2.3 meV/atom, seen along a (left) and along b (right), with its conventional cell outlined.

S13, with 32 atoms in the cell that was calculated:
Pm; a 9.484, b 4.387, c 10.957, α 90.0, β 90.0, γ 90.0
Co 1b 0.665 0.500 0.250
Co 1b 0.166 0.500 0.001
Co 1a 0.332 0.000 0.251
Co 1a 0.334 0.000 0.750
Re 1a 0.833 0.000 0.249
Re 1b 0.915 0.500 0.367
Re 1b 0.419 0.500 0.373
Re 1a 0.576 0.000 0.128
Re 1a 0.085 0.000 0.127
Re 1b 0.165 0.500 0.245
Re 1b 0.656 0.500 0.006
Re 1b 0.414 0.500 0.126
Re 1b 0.919 0.500 0.129
Re 1a 0.083 0.000 0.366
Re 1a 0.579 0.000 0.373
Re 1a 0.332 0.000 0.002
Re 1a 0.841 0.000 0.752
Re 1b 0.926 0.500 0.874
Re 1b 0.411 0.500 0.879
Re 1a 0.576 0.000 0.622
Re 1a 0.087 0.000 0.633
Re 1b 0.169 0.500 0.755
Re 1b 0.659 0.500 0.496
Re 1b 0.416 0.500 0.624
Re 1b 0.922 0.500 0.631
Re 1a 0.089 0.000 0.874
Re 1a 0.572 0.000 0.880
Re 1a 0.339 0.000 0.499
Au 1a 0.831 0.000 0.000
Au 1a 0.834 0.000 0.501
Au 1b 0.667 0.500 0.752
Au 1b 0.165 0.500 0.499
Co has 12 neighbours at 2.67–2.76 Å; Re has 12 neighbours at 2.61–2.94 Å; Au has 12 neighbours at 2.72–2.81 Å.
Volume 14.25 Å³/atom. Energy +2.3 meV/atom.

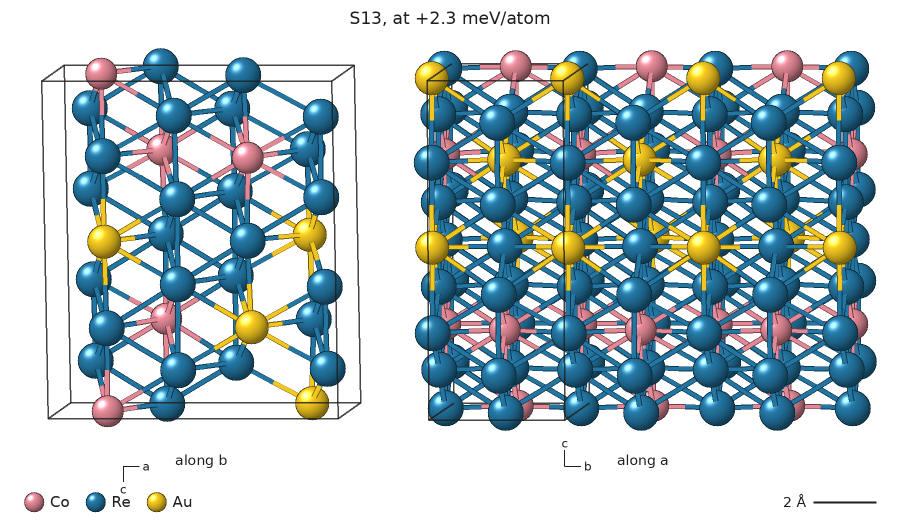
S13, at +2.3 meV/atom, seen along b (left) and along a (right), with its conventional cell outlined.

S14, with 32 atoms in the cell that was calculated:
C2/m; a 19.951, b 5.474, c 9.484, α 90.0, β 118.3, γ 90.0
Co 4i 0.188 0.000 0.355
Co 4i 0.062 0.500 0.396
Re 4i 0.188 0.500 0.356
Re 8j 0.065 0.742 0.151
Re 8j 0.060 0.751 0.638
Re 8j 0.187 0.246 0.600
Re 8j 0.188 0.256 0.113
Re 4i 0.060 0.500 0.898
Re 4i 0.064 0.000 0.400
Re 4i 0.187 0.000 0.844
Au 4i 0.063 0.000 0.897
Au 4i 0.188 0.500 0.855
Co has 12 neighbours at 2.69–2.74 Å; Re has 12 neighbours at 2.59–2.90 Å; Au has 12 neighbours at 2.74–2.79 Å.
Volume 14.24 Å³/atom. Energy +2.4 meV/atom.

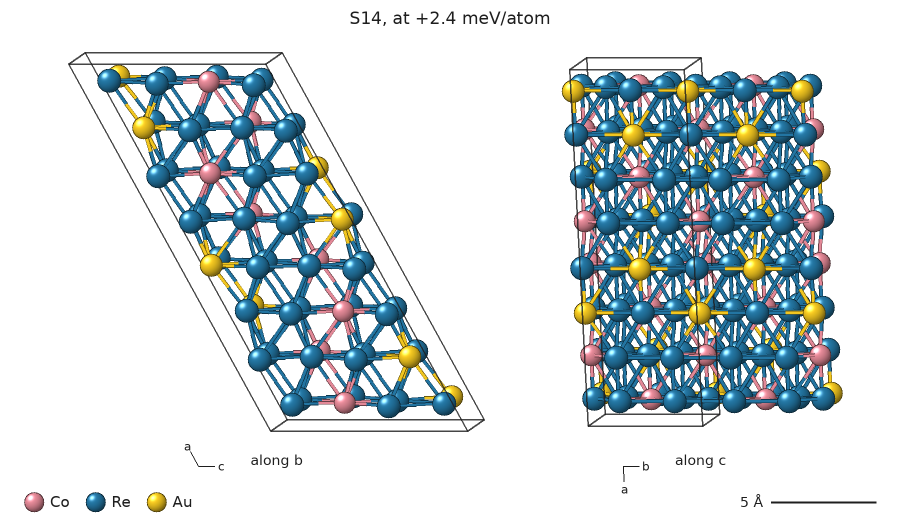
S14, at +2.4 meV/atom, seen along b (left) and along c (right), with its conventional cell outlined.

S15, with 64 atoms in the cell that was calculated:
P1; a 7.022, b 10.444, c 14.027, α 105.2, β 102.5, γ 105.3
Co 0.217 0.668 0.150
Co 0.800 0.834 0.191
Co 0.302 0.834 0.942
Co 0.216 0.667 0.650
Co 0.301 0.834 0.442
Co 0.217 0.168 0.900
Co 0.301 0.334 0.692
Co 0.216 0.167 0.399
Re 0.057 0.837 0.070
Re 0.803 0.588 0.072
Re 0.062 0.587 0.942
Re 0.970 0.669 0.274
Re 0.718 0.918 0.025
Re 0.457 0.916 0.649
Re 0.544 0.837 0.817
Re 0.295 0.583 0.815
Re 0.552 0.588 0.188
Re 0.465 0.668 0.026
Re 0.223 0.918 0.776
Re 0.973 0.921 0.904
Re 0.059 0.838 0.568
Re 0.801 0.582 0.571
Re 0.060 0.587 0.443
Re 0.974 0.665 0.775
Re 0.716 0.919 0.521
Re 0.464 0.914 0.150
Re 0.548 0.837 0.315
Re 0.293 0.588 0.317
Re 0.545 0.579 0.688
Re 0.458 0.665 0.524
Re 0.217 0.916 0.275
Re 0.970 0.920 0.400
Re 0.060 0.338 0.818
Re 0.801 0.082 0.820
Re 0.059 0.085 0.692
Re 0.967 0.161 0.022
Re 0.725 0.422 0.273
Re 0.459 0.417 0.899
Re 0.544 0.337 0.567
Re 0.294 0.082 0.564
Re 0.544 0.079 0.938
Re 0.458 0.164 0.773
Re 0.224 0.422 0.023
Re 0.968 0.426 0.153
Re 0.057 0.338 0.320
Re 0.802 0.078 0.318
Re 0.052 0.078 0.192
Re 0.973 0.163 0.524
Re 0.717 0.420 0.771
Re 0.460 0.418 0.404
Re 0.548 0.339 0.065
Re 0.294 0.078 0.064
Re 0.543 0.078 0.437
Re 0.460 0.159 0.274
Re 0.222 0.419 0.527
Re 0.974 0.422 0.654
Au 0.718 0.668 0.900
Au 0.799 0.834 0.691
Au 0.717 0.667 0.400
Au 0.801 0.335 0.941
Au 0.718 0.167 0.650
Au 0.798 0.333 0.441
Au 0.718 0.169 0.150
Au 0.301 0.334 0.192
Co has 12 neighbours at 2.68–2.75 Å; Re has 12 neighbours at 2.59–2.89 Å; Au has 12 neighbours at 2.73–2.79 Å.
Volume 14.24 Å³/atom. Energy +2.4 meV/atom.

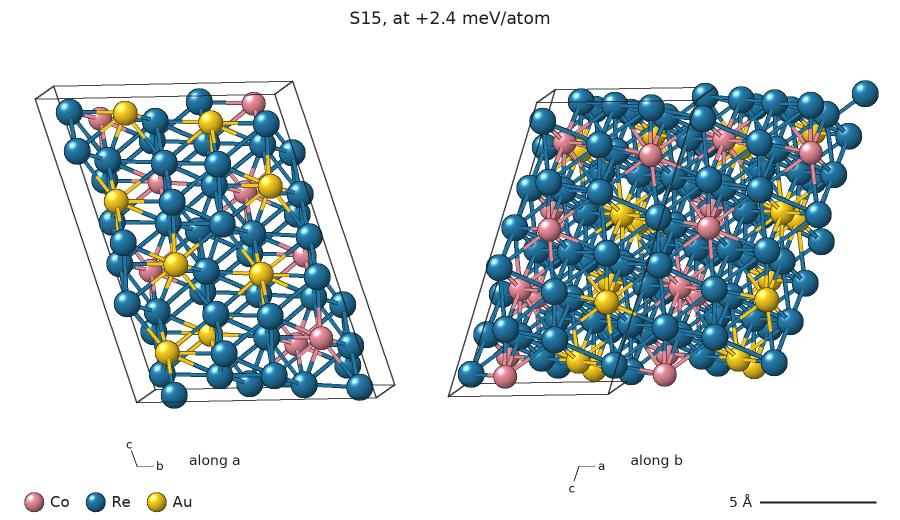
S15, at +2.4 meV/atom, seen along a (left) and along b (right), with its conventional cell outlined.

S16, with 32 atoms in the cell that was calculated:
P-1; a 7.012, b 7.021, c 10.350, α 71.1, β 71.0, γ 85.0
Co 2i 0.146 0.479 0.813
Co 2i 0.604 0.271 0.938
Re 2i 0.518 0.361 0.691
Re 2i 0.229 0.397 0.061
Re 2i 0.647 0.973 0.820
Re 2i 0.481 0.640 0.816
Re 2i 0.602 0.281 0.433
Re 2i 0.269 0.106 0.941
Re 2i 0.273 0.115 0.430
Re 2i 0.975 0.144 0.820
Re 2i 0.900 0.232 0.058
Re 2i 0.235 0.399 0.562
Re 2i 0.850 0.521 0.695
Re 2i 0.014 0.846 0.696
Au 2i 0.896 0.228 0.563
Au 2i 0.354 0.021 0.687
Co has 12 neighbours at 2.68–2.74 Å; Re has 12 neighbours at 2.60–2.91 Å; Au has 12 neighbours at 2.73–2.80 Å.
Volume 14.24 Å³/atom. Energy +2.4 meV/atom.

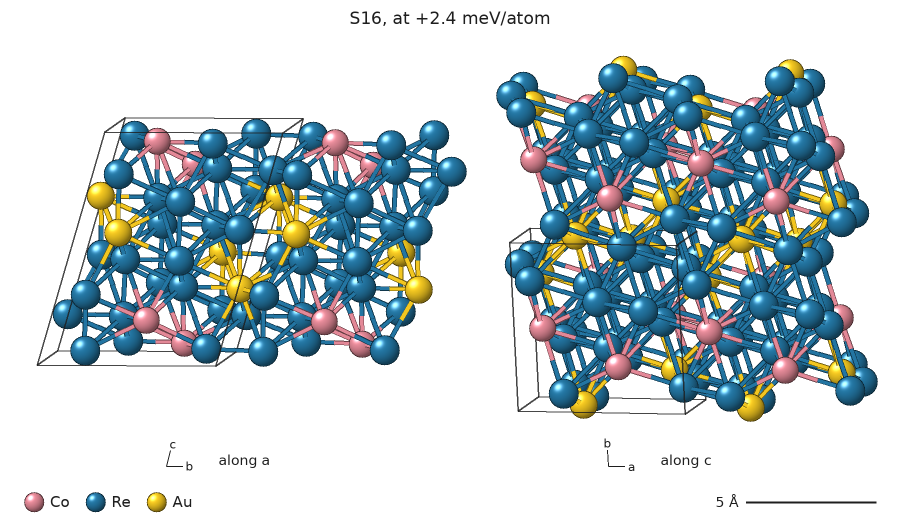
S16, at +2.4 meV/atom, seen along a (left) and along c (right), with its conventional cell outlined.

S17, with 32 atoms in the cell that was calculated:
Pmm2; a 5.477, b 8.782, c 9.477, α 90.0, β 90.0, γ 90.0
Co 1b 0.000 0.500 0.916
Co 2h 0.500 0.249 0.083
Co 1c 0.500 0.000 0.416
Re 2h 0.500 0.246 0.587
Re 2f 0.257 0.500 0.674
Re 2f 0.246 0.500 0.162
Re 4i 0.751 0.245 0.326
Re 4i 0.741 0.254 0.836
Re 1d 0.500 0.500 0.918
Re 1b 0.000 0.500 0.406
Re 2g 0.000 0.254 0.085
Re 2e 0.262 0.000 0.667
Re 2e 0.252 0.000 0.168
Re 1c 0.500 0.000 0.916
Re 1a 0.000 0.000 0.409
Au 2g 0.000 0.251 0.582
Au 1d 0.500 0.500 0.417
Au 1a 0.000 0.000 0.915
Co has 12 neighbours at 2.68–2.74 Å; Re has 12 neighbours at 2.61–2.90 Å; Au has 12 neighbours at 2.74–2.79 Å.
Volume 14.24 Å³/atom. Energy +2.5 meV/atom.

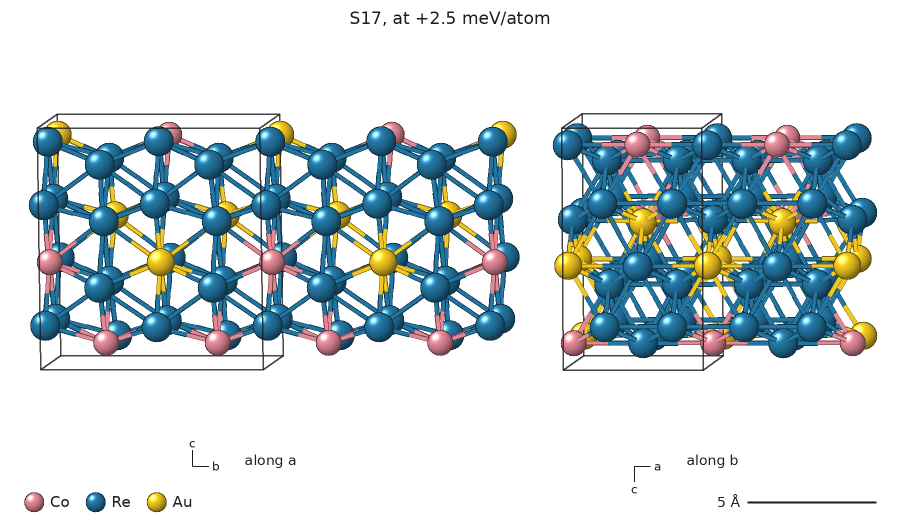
S17, at +2.5 meV/atom, seen along a (left) and along b (right), with its conventional cell outlined.

S18, with 48 atoms in the cell that was calculated:
P-1; a 7.016, b 9.479, c 10.355, α 90.1, β 96.8, γ 90.0
Co 2i 0.416 0.333 0.083
Co 2i 0.750 0.833 0.250
Co 2i 0.250 0.667 0.250
Re 2i 0.086 0.336 0.915
Re 2i 0.086 0.415 0.673
Re 2i 0.741 0.914 0.000
Re 2i 0.921 0.077 0.335
Re 2i 0.252 0.579 0.001
Re 2i 0.255 0.659 0.754
Re 2i 0.253 0.163 0.246
Re 2i 0.086 0.914 0.171
Re 2i 0.417 0.416 0.835
Re 2i 0.915 0.578 0.838
Re 2i 0.577 0.080 0.163
Re 2i 0.082 0.835 0.411
Re 2i 0.415 0.915 0.327
Re 2i 0.757 0.918 0.499
Re 2i 0.418 0.336 0.589
Re 2i 0.420 0.422 0.329
Re 2i 0.579 0.167 0.915
Re 2i 0.743 0.419 0.501
Au 2i 0.916 0.167 0.083
Au 2i 0.082 0.333 0.416
Au 2i 0.583 0.167 0.417
Co has 12 neighbours at 2.68–2.74 Å; Re has 12 neighbours at 2.60–2.90 Å; Au has 12 neighbours at 2.74–2.79 Å.
Volume 14.24 Å³/atom. Energy +2.5 meV/atom.

S19, with 32 atoms in the cell that was calculated:
C2; a 10.353, b 9.478, c 10.350, α 90.0, β 116.2, γ 90.0
Co 2a 0.000 0.392 0.000
Co 4c 0.875 0.226 0.624
Co 2b 0.000 0.892 0.500
Re 4c 0.129 0.636 0.130
Re 4c 0.993 0.474 0.747
Re 2a 0.000 0.901 0.000
Re 4c 0.251 0.478 0.006
Re 4c 0.127 0.722 0.381
Re 4c 0.877 0.643 0.381
Re 4c 0.751 0.395 0.747
Re 4c 0.881 0.223 0.127
Re 4c 0.120 0.145 0.124
Re 4c 0.124 0.139 0.623
Re 4c 0.997 0.981 0.253
Re 2b 0.000 0.393 0.500
Re 4c 0.750 0.477 0.504
Au 4c 0.750 0.393 0.249
Au 4c 0.876 0.726 0.125
Co has 12 neighbours at 2.69–2.75 Å; Re has 12 neighbours at 2.59–2.88 Å; Au has 12 neighbours at 2.73–2.78 Å.
Volume 14.24 Å³/atom. Energy +2.7 meV/atom.

S20, with 32 atoms in the cell that was calculated:
C2/m; a 19.949, b 5.482, c 9.466, α 90.0, β 118.3, γ 90.0
Co 4i 0.438 0.000 0.771
Co 4i 0.313 0.000 0.980
Re 8j 0.438 0.754 0.018
Re 8j 0.315 0.749 0.738
Re 4i 0.311 0.500 0.976
Re 4i 0.437 0.000 0.270
Re 8j 0.437 0.763 0.521
Re 8j 0.310 0.759 0.224
Re 4i 0.314 0.000 0.476
Re 4i 0.438 0.500 0.778
Au 4i 0.312 0.500 0.478
Au 4i 0.437 0.500 0.272
Co has 12 neighbours at 2.69–2.74 Å; Re has 12 neighbours at 2.59–2.89 Å; Au has 12 neighbours at 2.74–2.78 Å.
Volume 14.24 Å³/atom. Energy +2.7 meV/atom.

S21, with 48 atoms in the cell that was calculated:
P-1; a 7.017, b 10.353, c 10.449, α 69.0, β 74.7, γ 83.2
Co 2i 0.194 0.194 0.667
Co 2i 0.639 0.139 0.833
Co 2i 0.528 0.528 0.666
Re 2i 0.798 0.306 0.341
Re 2i 0.770 0.026 0.419
Re 2i 0.613 0.863 0.922
Re 2i 0.225 0.472 0.579
Re 2i 0.555 0.307 0.584
Re 2i 0.527 0.035 0.664
Re 2i 0.859 0.360 0.664
Re 2i 0.277 0.031 0.918
Re 2i 0.948 0.189 0.914
Re 2i 0.886 0.145 0.585
Re 2i 0.065 0.302 0.079
Re 2i 0.310 0.303 0.832
Re 2i 0.635 0.635 0.837
Re 2i 0.604 0.361 0.914
Re 2i 0.446 0.196 0.422
Re 2i 0.111 0.364 0.422
Re 2i 0.287 0.523 0.916
Re 2i 0.030 0.024 0.164
Au 2i 0.972 0.473 0.833
Au 2i 0.695 0.195 0.166
Au 2i 0.139 0.139 0.333
Co has 12 neighbours at 2.68–2.74 Å; Re has 12 neighbours at 2.58–2.89 Å; Au has 12 neighbours at 2.73–2.78 Å.
Volume 14.24 Å³/atom. Energy +2.7 meV/atom.

S22, with 48 atoms in the cell that was calculated:
P-1; a 7.025, b 10.347, c 10.439, α 69.1, β 74.7, γ 83.2
Co 2i 0.694 0.694 0.667
Co 2i 0.638 0.638 0.334
Co 2i 0.528 0.028 0.166
Re 2i 0.312 0.805 0.337
Re 2i 0.768 0.533 0.916
Re 2i 0.608 0.361 0.420
Re 2i 0.226 0.977 0.079
Re 2i 0.058 0.801 0.581
Re 2i 0.527 0.528 0.166
Re 2i 0.854 0.862 0.164
Re 2i 0.279 0.526 0.420
Re 2i 0.452 0.695 0.915
Re 2i 0.878 0.644 0.084
Re 2i 0.560 0.808 0.083
Re 2i 0.797 0.804 0.836
Re 2i 0.631 0.137 0.337
Re 2i 0.606 0.859 0.418
Re 2i 0.940 0.689 0.422
Re 2i 0.109 0.866 0.919
Re 2i 0.287 0.028 0.415
Re 2i 0.030 0.530 0.660
Au 2i 0.973 0.972 0.334
Au 2i 0.193 0.695 0.167
Au 2i 0.138 0.639 0.835
Co has 12 neighbours at 2.69–2.74 Å; Re has 12 neighbours at 2.59–2.90 Å; Au has 12 neighbours at 2.74–2.78 Å.
Volume 14.24 Å³/atom. Energy +2.7 meV/atom.

S23, with 64 atoms in the cell that was calculated:
P1; a 7.016, b 10.458, c 14.028, α 105.2, β 102.6, γ 105.2
Co 0.709 0.669 0.815
Co 0.209 0.169 0.315
Co 0.791 0.835 0.605
Co 0.709 0.669 0.314
Co 0.792 0.835 0.106
Co 0.209 0.668 0.564
Co 0.293 0.835 0.356
Co 0.209 0.669 0.065
Re 0.544 0.834 0.728
Re 0.283 0.077 0.476
Re 0.546 0.589 0.605
Re 0.463 0.668 0.942
Re 0.716 0.915 0.940
Re 0.454 0.913 0.563
Re 0.050 0.341 0.235
Re 0.791 0.590 0.483
Re 0.040 0.075 0.601
Re 0.958 0.159 0.435
Re 0.215 0.423 0.438
Re 0.960 0.427 0.567
Re 0.542 0.835 0.232
Re 0.285 0.080 0.983
Re 0.548 0.591 0.108
Re 0.459 0.669 0.439
Re 0.709 0.913 0.436
Re 0.457 0.915 0.070
Re 0.047 0.344 0.733
Re 0.794 0.591 0.985
Re 0.043 0.079 0.108
Re 0.955 0.160 0.938
Re 0.216 0.428 0.941
Re 0.961 0.428 0.069
Re 0.041 0.833 0.479
Re 0.786 0.076 0.729
Re 0.048 0.590 0.356
Re 0.953 0.667 0.686
Re 0.206 0.914 0.683
Re 0.957 0.916 0.314
Re 0.540 0.340 0.480
Re 0.293 0.590 0.234
Re 0.544 0.079 0.852
Re 0.454 0.158 0.686
Re 0.715 0.427 0.690
Re 0.461 0.428 0.818
Re 0.040 0.835 0.984
Re 0.792 0.078 0.232
Re 0.044 0.587 0.856
Re 0.961 0.670 0.191
Re 0.208 0.916 0.190
Re 0.948 0.914 0.814
Re 0.548 0.345 0.984
Re 0.292 0.587 0.732
Re 0.535 0.077 0.352
Re 0.451 0.160 0.190
Re 0.717 0.428 0.191
Re 0.457 0.424 0.318
Au 0.291 0.333 0.606
Au 0.292 0.335 0.106
Au 0.210 0.169 0.815
Au 0.792 0.334 0.856
Au 0.710 0.170 0.564
Au 0.792 0.334 0.356
Au 0.708 0.169 0.065
Au 0.292 0.836 0.856
Co has 12 neighbours at 2.67–2.76 Å; Re has 12 neighbours at 2.63–2.93 Å; Au has 12 neighbours at 2.72–2.81 Å.
Volume 14.25 Å³/atom. Energy +2.8 meV/atom.

S24, with 48 atoms in the cell that was calculated:
P-1; a 7.016, b 9.479, c 10.353, α 90.1, β 96.8, γ 90.0
Co 2i 0.917 0.167 0.084
Co 2i 0.416 0.833 0.584
Co 2i 0.083 0.333 0.417
Re 2i 0.415 0.336 0.578
Re 2i 0.420 0.415 0.340
Re 2i 0.413 0.922 0.337
Re 2i 0.592 0.579 0.172
Re 2i 0.583 0.083 0.167
Re 2i 0.588 0.160 0.919
Re 2i 0.920 0.663 0.081
Re 2i 0.759 0.416 0.005
Re 2i 0.753 0.921 0.997
Re 2i 0.250 0.583 0.504
Re 2i 0.250 0.082 0.496
Re 2i 0.754 0.332 0.253
Re 2i 0.087 0.422 0.663
Re 2i 0.081 0.914 0.665
Re 2i 0.753 0.836 0.746
Re 2i 0.924 0.586 0.832
Re 2i 0.913 0.078 0.835
Re 2i 0.915 0.163 0.577
Au 2i 0.751 0.833 0.250
Au 2i 0.584 0.666 0.917
Au 2i 0.251 0.667 0.250
Co has 12 neighbours at 2.68–2.74 Å; Re has 12 neighbours at 2.58–2.89 Å; Au has 12 neighbours at 2.73–2.78 Å.
Volume 14.24 Å³/atom. Energy +2.9 meV/atom.

S25, with 64 atoms in the cell that was calculated:
Cm; a 18.989, b 10.943, c 8.776, α 90.0, β 90.0, γ 90.0
Co 4b 0.292 0.250 0.001
Co 2a 0.209 0.000 0.251
Co 2a 0.042 0.500 0.501
Co 4b 0.292 0.250 0.500
Co 2a 0.208 0.500 0.751
Co 2a 0.209 0.000 0.750
Re 2a 0.456 0.000 0.255
Re 4b 0.412 0.878 0.001
Re 4b 0.168 0.370 0.996
Re 4b 0.085 0.627 0.256
Re 4b 0.331 0.122 0.251
Re 2a 0.291 0.000 0.001
Re 4b 0.047 0.750 0.000
Re 4b 0.209 0.754 0.251
Re 2a 0.454 0.500 0.251
Re 4b 0.412 0.377 0.000
Re 4b 0.169 0.873 0.000
Re 4b 0.088 0.127 0.251
Re 4b 0.332 0.624 0.251
Re 2a 0.292 0.500 0.996
Re 2a 0.456 0.000 0.746
Re 4b 0.414 0.879 0.501
Re 4b 0.167 0.372 0.505
Re 4b 0.087 0.625 0.746
Re 4b 0.331 0.122 0.750
Re 2a 0.291 0.000 0.501
Re 4b 0.046 0.746 0.501
Re 4b 0.209 0.751 0.750
Re 2a 0.453 0.500 0.751
Re 4b 0.412 0.377 0.501
Re 4b 0.169 0.873 0.501
Re 4b 0.088 0.128 0.751
Re 4b 0.331 0.623 0.750
Re 2a 0.292 0.500 0.505
Au 4b 0.459 0.250 0.250
Au 2a 0.041 0.500 0.001
Au 2a 0.208 0.500 0.250
Au 2a 0.041 0.000 0.000
Au 4b 0.459 0.250 0.751
Au 2a 0.041 0.000 0.501
Co has 12 neighbours at 2.67–2.76 Å; Re has 12 neighbours at 2.61–2.92 Å; Au has 12 neighbours at 2.72–2.81 Å.
Volume 14.25 Å³/atom. Energy +2.9 meV/atom.

S26, with 48 atoms in the cell that was calculated:
P1; a 7.021, b 10.347, c 10.447, α 69.1, β 74.7, γ 83.1
Co 0.644 0.639 0.336
Co 0.533 0.029 0.169
Co 0.476 0.972 0.836
Co 0.366 0.361 0.669
Co 0.865 0.360 0.169
Co 0.310 0.305 0.336
Re 0.318 0.805 0.339
Re 0.776 0.526 0.928
Re 0.616 0.361 0.418
Re 0.230 0.977 0.082
Re 0.070 0.803 0.581
Re 0.536 0.525 0.170
Re 0.859 0.862 0.167
Re 0.284 0.525 0.422
Re 0.454 0.694 0.922
Re 0.883 0.637 0.089
Re 0.565 0.807 0.086
Re 0.803 0.806 0.843
Re 0.640 0.142 0.336
Re 0.609 0.862 0.417
Re 0.950 0.688 0.421
Re 0.064 0.310 0.579
Re 0.399 0.142 0.584
Re 0.371 0.866 0.666
Re 0.203 0.198 0.167
Re 0.115 0.866 0.922
Re 0.292 0.030 0.417
Re 0.718 0.978 0.585
Re 0.895 0.138 0.086
Re 0.150 0.139 0.839
Re 0.472 0.467 0.841
Re 0.946 0.201 0.417
Re 0.778 0.024 0.925
Re 0.393 0.637 0.581
Re 0.229 0.465 0.089
Re 0.692 0.196 0.665
Re 0.040 0.527 0.662
Re 0.444 0.192 0.921
Re 0.120 0.357 0.924
Re 0.557 0.305 0.090
Re 0.727 0.470 0.580
Re 0.973 0.468 0.338
Au 0.978 0.971 0.337
Au 0.701 0.693 0.670
Au 0.199 0.694 0.170
Au 0.811 0.305 0.835
Au 0.031 0.028 0.669
Au 0.143 0.640 0.837
Co has 12 neighbours at 2.68–2.75 Å; Re has 12 neighbours at 2.59–2.90 Å; Au has 12 neighbours at 2.72–2.79 Å.
Volume 14.24 Å³/atom. Energy +3.0 meV/atom.

S27, with 64 atoms in the cell that was calculated:
P1; a 7.022, b 10.451, c 14.026, α 105.3, β 102.5, γ 105.3
Co 0.708 0.668 0.855
Co 0.206 0.668 0.605
Co 0.789 0.835 0.646
Co 0.789 0.835 0.146
Co 0.207 0.168 0.855
Co 0.290 0.335 0.647
Co 0.207 0.168 0.355
Co 0.290 0.335 0.146
Re 0.543 0.835 0.770
Re 0.290 0.582 0.770
Re 0.541 0.585 0.648
Re 0.463 0.665 0.978
Re 0.714 0.916 0.979
Re 0.457 0.917 0.609
Re 0.044 0.838 0.527
Re 0.791 0.586 0.527
Re 0.037 0.583 0.891
Re 0.951 0.666 0.727
Re 0.206 0.919 0.727
Re 0.951 0.919 0.853
Re 0.547 0.842 0.272
Re 0.284 0.578 0.272
Re 0.542 0.582 0.143
Re 0.457 0.665 0.484
Re 0.717 0.921 0.482
Re 0.460 0.921 0.109
Re 0.033 0.838 0.021
Re 0.783 0.586 0.021
Re 0.047 0.583 0.398
Re 0.950 0.665 0.226
Re 0.205 0.923 0.228
Re 0.955 0.923 0.355
Re 0.049 0.338 0.772
Re 0.791 0.080 0.773
Re 0.046 0.084 0.648
Re 0.962 0.164 0.979
Re 0.214 0.416 0.978
Re 0.963 0.424 0.609
Re 0.535 0.339 0.523
Re 0.283 0.086 0.522
Re 0.537 0.082 0.891
Re 0.448 0.165 0.728
Re 0.706 0.424 0.728
Re 0.451 0.420 0.853
Re 0.049 0.337 0.273
Re 0.792 0.081 0.273
Re 0.044 0.084 0.147
Re 0.964 0.166 0.480
Re 0.214 0.420 0.483
Re 0.960 0.419 0.109
Re 0.533 0.337 0.020
Re 0.281 0.086 0.021
Re 0.537 0.084 0.393
Re 0.447 0.166 0.228
Re 0.706 0.420 0.226
Re 0.448 0.417 0.355
Au 0.291 0.835 0.897
Au 0.708 0.668 0.356
Au 0.291 0.835 0.397
Au 0.206 0.668 0.104
Au 0.791 0.335 0.896
Au 0.706 0.169 0.605
Au 0.790 0.335 0.397
Au 0.706 0.168 0.104
Co has 12 neighbours at 2.67–2.75 Å; Re has 12 neighbours at 2.59–2.88 Å; Au has 12 neighbours at 2.73–2.78 Å.
Volume 14.24 Å³/atom. Energy +3.0 meV/atom.

S28, with 48 atoms in the cell that was calculated:
Pm; a 9.489, b 4.387, c 16.429, α 90.0, β 90.1, γ 90.0
Co 1b 0.333 0.500 0.001
Co 1a 0.667 0.000 0.000
Co 1b 0.833 0.500 0.500
Co 1b 0.335 0.500 0.667
Co 1b 0.832 0.500 0.167
Co 1a 0.666 0.000 0.333
Re 1b 0.833 0.500 0.003
Re 1a 0.419 0.000 0.919
Re 1a 0.423 0.000 0.082
Re 1b 0.579 0.500 0.919
Re 1b 0.576 0.500 0.753
Re 1a 0.165 0.000 0.002
Re 1b 0.339 0.500 0.835
Re 1a 0.913 0.000 0.083
Re 1a 0.915 0.000 0.923
Re 1b 0.086 0.500 0.745
Re 1b 0.083 0.500 0.923
Re 1a 0.666 0.000 0.166
Re 1b 0.841 0.500 0.663
Re 1a 0.419 0.000 0.583
Re 1a 0.416 0.000 0.751
Re 1b 0.582 0.500 0.580
Re 1b 0.588 0.500 0.417
Re 1a 0.168 0.000 0.665
Re 1b 0.342 0.500 0.502
Re 1a 0.922 0.000 0.746
Re 1a 0.919 0.000 0.582
Re 1b 0.072 0.500 0.414
Re 1b 0.083 0.500 0.585
Re 1a 0.659 0.000 0.838
Re 1b 0.830 0.500 0.333
Re 1a 0.426 0.000 0.247
Re 1a 0.425 0.000 0.418
Re 1b 0.588 0.500 0.247
Re 1b 0.584 0.500 0.084
Re 1a 0.156 0.000 0.333
Re 1b 0.342 0.500 0.163
Re 1a 0.910 0.000 0.414
Re 1a 0.909 0.000 0.251
Re 1b 0.079 0.500 0.082
Re 1b 0.072 0.500 0.252
Re 1a 0.667 0.000 0.498
Au 1b 0.834 0.500 0.833
Au 1a 0.168 0.000 0.168
Au 1a 0.165 0.000 0.834
Au 1a 0.668 0.000 0.668
Au 1a 0.168 0.000 0.498
Au 1b 0.331 0.500 0.333
Co has 12 neighbours at 2.67–2.76 Å; Re has 12 neighbours at 2.61–2.95 Å; Au has 12 neighbours at 2.71–2.81 Å.
Volume 14.25 Å³/atom. Energy +3.0 meV/atom.

S29, with 64 atoms in the cell that was calculated:
P1; a 7.022, b 10.451, c 14.026, α 110.5, β 95.1, γ 105.3
Co 0.898 0.440 0.106
Co 0.356 0.315 0.148
Co 0.607 0.065 0.898
Co 0.397 0.940 0.606
Co 0.107 0.564 0.397
Co 0.897 0.440 0.606
Co 0.607 0.064 0.397
Co 0.398 0.940 0.106
Re 0.979 0.191 0.026
Re 0.489 0.188 0.773
Re 0.104 0.062 0.643
Re 0.269 0.563 0.230
Re 0.275 0.065 0.983
Re 0.152 0.688 0.604
Re 0.238 0.937 0.773
Re 0.731 0.946 0.524
Re 0.847 0.312 0.899
Re 0.527 0.316 0.983
Re 0.515 0.816 0.731
Re 0.900 0.944 0.861
Re 0.473 0.687 0.523
Re 0.991 0.688 0.273
Re 0.602 0.558 0.145
Re 0.766 0.067 0.731
Re 0.773 0.558 0.478
Re 0.649 0.190 0.106
Re 0.733 0.434 0.271
Re 0.236 0.442 0.029
Re 0.352 0.816 0.398
Re 0.031 0.816 0.479
Re 0.021 0.316 0.230
Re 0.400 0.439 0.356
Re 0.973 0.188 0.523
Re 0.988 0.691 0.771
Re 0.605 0.562 0.642
Re 0.270 0.568 0.727
Re 0.767 0.558 0.982
Re 0.651 0.187 0.604
Re 0.239 0.937 0.273
Re 0.231 0.446 0.523
Re 0.356 0.822 0.899
Re 0.531 0.316 0.479
Re 0.012 0.311 0.727
Re 0.406 0.439 0.861
Re 0.479 0.689 0.027
Re 0.487 0.190 0.270
Re 0.110 0.068 0.144
Re 0.767 0.069 0.231
Re 0.273 0.058 0.479
Re 0.155 0.689 0.110
Re 0.732 0.434 0.771
Re 0.732 0.947 0.025
Re 0.852 0.317 0.397
Re 0.030 0.823 0.982
Re 0.517 0.816 0.232
Re 0.900 0.942 0.360
Au 0.148 0.190 0.856
Au 0.855 0.815 0.647
Au 0.649 0.690 0.356
Au 0.355 0.315 0.647
Au 0.149 0.189 0.356
Au 0.858 0.816 0.149
Au 0.649 0.690 0.856
Au 0.107 0.564 0.898
Co has 12 neighbours at 2.68–2.74 Å; Re has 12 neighbours at 2.59–2.89 Å; Au has 12 neighbours at 2.73–2.79 Å.
Volume 14.24 Å³/atom. Energy +3.0 meV/atom.

S30, with 64 atoms in the cell that was calculated:
P1; a 7.022, b 10.451, c 14.026, α 105.3, β 102.5, γ 105.3
Co 0.205 0.666 0.109
Co 0.289 0.332 0.152
Co 0.288 0.832 0.901
Co 0.706 0.165 0.610
Co 0.787 0.332 0.400
Co 0.206 0.665 0.609
Co 0.288 0.832 0.400
Co 0.706 0.166 0.110
Re 0.048 0.836 0.028
Re 0.282 0.584 0.776
Re 0.536 0.580 0.646
Re 0.458 0.166 0.233
Re 0.705 0.920 0.984
Re 0.951 0.417 0.608
Re 0.533 0.835 0.776
Re 0.290 0.077 0.526
Re 0.048 0.585 0.902
Re 0.447 0.664 0.984
Re 0.213 0.914 0.734
Re 0.959 0.918 0.864
Re 0.548 0.335 0.526
Re 0.780 0.084 0.276
Re 0.039 0.084 0.148
Re 0.961 0.662 0.734
Re 0.204 0.420 0.482
Re 0.450 0.918 0.109
Re 0.035 0.335 0.274
Re 0.790 0.581 0.031
Re 0.543 0.081 0.401
Re 0.945 0.162 0.482
Re 0.706 0.413 0.233
Re 0.454 0.416 0.359
Re 0.047 0.835 0.527
Re 0.780 0.080 0.775
Re 0.035 0.080 0.646
Re 0.455 0.158 0.731
Re 0.212 0.420 0.988
Re 0.450 0.916 0.608
Re 0.532 0.836 0.276
Re 0.789 0.577 0.526
Re 0.541 0.077 0.902
Re 0.445 0.662 0.482
Re 0.712 0.416 0.730
Re 0.452 0.420 0.864
Re 0.541 0.335 0.032
Re 0.281 0.580 0.274
Re 0.533 0.578 0.148
Re 0.962 0.662 0.235
Re 0.703 0.920 0.482
Re 0.958 0.417 0.113
Re 0.036 0.336 0.774
Re 0.291 0.082 0.029
Re 0.043 0.580 0.401
Re 0.956 0.163 0.988
Re 0.213 0.915 0.234
Re 0.957 0.918 0.364
Au 0.705 0.665 0.860
Au 0.789 0.831 0.651
Au 0.204 0.166 0.359
Au 0.290 0.332 0.651
Au 0.705 0.666 0.359
Au 0.790 0.833 0.152
Au 0.205 0.166 0.859
Au 0.787 0.332 0.901
Co has 12 neighbours at 2.68–2.74 Å; Re has 12 neighbours at 2.59–2.89 Å; Au has 12 neighbours at 2.73–2.78 Å.
Volume 14.24 Å³/atom. Energy +3.1 meV/atom.

S31, with 24 atoms in the cell that was calculated:
C2; a 10.347, b 9.474, c 7.024, α 90.0, β 96.8, γ 90.0
Co 4c 0.333 0.583 0.166
Co 2a 0.000 0.417 0.000
Re 4c 0.912 0.833 0.324
Re 4c 0.916 0.665 0.841
Re 4c 0.833 0.414 0.674
Re 4c 0.745 0.669 0.498
Re 2b 0.000 0.089 0.500
Re 4c 0.752 0.332 0.995
Re 4c 0.920 0.328 0.331
Re 4c 0.834 0.587 0.159
Re 4c 0.082 0.170 0.164
Re 2a 0.000 0.916 0.000
Au 2b 0.000 0.584 0.500
Au 4c 0.333 0.416 0.666
Co has 12 neighbours at 2.69–2.74 Å; Re has 12 neighbours at 2.59–2.90 Å; Au has 12 neighbours at 2.73–2.78 Å.
Volume 14.24 Å³/atom. Energy +3.1 meV/atom.

S32, with 48 atoms in the cell that was calculated:
Pm; a 10.451, b 5.475, c 12.925, α 90.0, β 112.4, γ 90.0
Co 1a 0.055 0.000 0.971
Co 1a 0.445 0.000 0.027
Co 1b 0.112 0.500 0.194
Co 1a 0.389 0.000 0.305
Co 1b 0.444 0.500 0.527
Co 1a 0.722 0.000 0.639
Re 1a 0.777 0.000 0.861
Re 2c 0.554 0.760 0.717
Re 2c 0.221 0.750 0.895
Re 2c 0.277 0.251 0.112
Re 2c 0.611 0.238 0.944
Re 1a 0.394 0.000 0.807
Re 1b 0.061 0.500 0.975
Re 1b 0.439 0.500 0.030
Re 1a 0.113 0.000 0.194
Re 2c 0.895 0.759 0.057
Re 2c 0.547 0.749 0.221
Re 2c 0.607 0.255 0.444
Re 2c 0.951 0.244 0.275
Re 1a 0.722 0.000 0.135
Re 1b 0.388 0.500 0.304
Re 1b 0.770 0.500 0.363
Re 1a 0.445 0.000 0.526
Re 2c 0.226 0.754 0.386
Re 2c 0.882 0.745 0.558
Re 2c 0.944 0.251 0.779
Re 2c 0.283 0.244 0.607
Re 1a 0.062 0.000 0.468
Re 1b 0.720 0.500 0.635
Re 1b 0.105 0.500 0.698
Au 1b 0.776 0.500 0.862
Au 1b 0.388 0.500 0.805
Au 1b 0.723 0.500 0.139
Au 1a 0.778 0.000 0.360
Au 1b 0.054 0.500 0.472
Au 1a 0.112 0.000 0.693
Co has 12 neighbours at 2.68–2.75 Å; Re has 12 neighbours at 2.61–2.92 Å; Au has 12 neighbours at 2.74–2.81 Å.
Volume 14.25 Å³/atom. Energy +3.1 meV/atom.

S33, with 64 atoms in the cell that was calculated:
P1; a 7.014, b 10.445, c 14.042, α 110.4, β 95.1, γ 105.2
Co 0.983 0.524 0.190
Co 0.192 0.648 0.482
Co 0.441 0.399 0.233
Co 0.483 0.023 0.690
Co 0.941 0.899 0.732
Co 0.483 0.023 0.190
Co 0.441 0.399 0.732
Co 0.983 0.523 0.690
Re 0.818 0.520 0.356
Re 0.319 0.526 0.112
Re 0.934 0.400 0.982
Re 0.353 0.646 0.314
Re 0.106 0.401 0.315
Re 0.989 0.021 0.939
Re 0.068 0.276 0.112
Re 0.571 0.275 0.853
Re 0.686 0.642 0.229
Re 0.610 0.404 0.068
Re 0.354 0.147 0.068
Re 0.734 0.277 0.194
Re 0.312 0.016 0.853
Re 0.821 0.026 0.612
Re 0.432 0.897 0.484
Re 0.857 0.147 0.810
Re 0.604 0.894 0.809
Re 0.485 0.524 0.442
Re 0.563 0.773 0.609
Re 0.075 0.771 0.359
Re 0.191 0.146 0.729
Re 0.113 0.900 0.568
Re 0.859 0.647 0.567
Re 0.233 0.773 0.689
Re 0.812 0.517 0.853
Re 0.818 0.030 0.110
Re 0.435 0.901 0.982
Re 0.855 0.153 0.313
Re 0.598 0.895 0.313
Re 0.488 0.520 0.939
Re 0.069 0.275 0.612
Re 0.070 0.775 0.852
Re 0.195 0.151 0.229
Re 0.115 0.905 0.065
Re 0.851 0.641 0.065
Re 0.238 0.773 0.194
Re 0.318 0.019 0.357
Re 0.318 0.528 0.609
Re 0.940 0.406 0.483
Re 0.357 0.647 0.810
Re 0.104 0.395 0.810
Re 0.992 0.023 0.445
Re 0.562 0.773 0.110
Re 0.571 0.277 0.355
Re 0.691 0.647 0.728
Re 0.612 0.405 0.568
Re 0.355 0.147 0.569
Re 0.734 0.275 0.693
Au 0.233 0.274 0.941
Au 0.691 0.148 0.981
Au 0.733 0.774 0.441
Au 0.190 0.648 0.981
Au 0.733 0.774 0.941
Au 0.693 0.149 0.482
Au 0.233 0.273 0.441
Au 0.941 0.899 0.233
Co has 12 neighbours at 2.68–2.75 Å; Re has 12 neighbours at 2.58–2.89 Å; Au has 12 neighbours at 2.73–2.79 Å.
Volume 14.24 Å³/atom. Energy +3.1 meV/atom.

S34, with 48 atoms in the cell that was calculated:
Pm; a 9.477, b 4.388, c 16.445, α 90.0, β 90.0, γ 90.0
Co 1b 0.916 0.500 0.834
Co 1a 0.582 0.000 0.834
Co 1b 0.914 0.500 0.500
Co 1a 0.082 0.000 0.333
Co 1b 0.916 0.500 0.166
Co 1a 0.583 0.000 0.167
Re 1b 0.416 0.500 0.834
Re 1a 0.829 0.000 0.752
Re 1a 0.829 0.000 0.917
Re 1b 0.669 0.500 0.752
Re 1b 0.672 0.500 0.585
Re 1a 0.082 0.000 0.834
Re 1b 0.909 0.500 0.668
Re 1a 0.333 0.000 0.913
Re 1a 0.333 0.000 0.755
Re 1b 0.161 0.500 0.578
Re 1b 0.165 0.500 0.755
Re 1a 0.589 0.000 0.001
Re 1b 0.407 0.500 0.499
Re 1a 0.837 0.000 0.414
Re 1a 0.832 0.000 0.584
Re 1b 0.676 0.500 0.413
Re 1b 0.672 0.500 0.248
Re 1a 0.079 0.000 0.497
Re 1b 0.916 0.500 0.332
Re 1a 0.326 0.000 0.579
Re 1a 0.322 0.000 0.417
Re 1b 0.163 0.500 0.249
Re 1b 0.159 0.500 0.417
Re 1a 0.589 0.000 0.670
Re 1b 0.416 0.500 0.168
Re 1a 0.828 0.000 0.085
Re 1a 0.834 0.000 0.249
Re 1b 0.669 0.500 0.084
Re 1b 0.670 0.500 0.917
Re 1a 0.082 0.000 0.170
Re 1b 0.909 0.500 0.001
Re 1a 0.329 0.000 0.248
Re 1a 0.333 0.000 0.089
Re 1b 0.164 0.500 0.913
Re 1b 0.165 0.500 0.090
Re 1a 0.592 0.000 0.329
Au 1b 0.414 0.500 0.666
Au 1a 0.083 0.000 0.001
Au 1b 0.417 0.500 0.334
Au 1a 0.082 0.000 0.667
Au 1a 0.581 0.000 0.499
Au 1b 0.415 0.500 0.001
Co has 12 neighbours at 2.66–2.77 Å; Re has 12 neighbours at 2.60–2.94 Å; Au has 12 neighbours at 2.72–2.81 Å.
Volume 14.25 Å³/atom. Energy +3.2 meV/atom.

S35, with 48 atoms in the cell that was calculated:
P2; a 7.016, b 9.489, c 10.344, α 90.0, β 96.8, γ 90.0
Co 1c 0.500 0.577 0.000
Co 2e 0.667 0.911 0.833
Co 2e 0.167 0.077 0.834
Co 1b 0.000 0.910 0.500
Re 2e 0.172 0.586 0.837
Re 2e 0.170 0.669 0.586
Re 2e 0.158 0.156 0.584
Re 2e 0.339 0.322 0.920
Re 2e 0.333 0.829 0.918
Re 2e 0.330 0.908 0.671
Re 2e 0.664 0.406 0.837
Re 2e 0.503 0.157 0.757
Re 2e 0.498 0.667 0.754
Re 2e 0.003 0.831 0.753
Re 2e 0.997 0.318 0.749
Re 1c 0.500 0.076 0.000
Re 2e 0.831 0.668 0.920
Re 2e 0.830 0.155 0.916
Re 1a 0.000 0.911 0.000
Re 2e 0.163 0.076 0.330
Re 1d 0.500 0.586 0.500
Re 2e 0.674 0.321 0.588
Re 2e 0.666 0.828 0.583
Re 1b 0.000 0.402 0.500
Au 2e 0.333 0.411 0.666
Au 2e 0.165 0.576 0.332
Au 1a 0.000 0.411 0.000
Au 1d 0.500 0.077 0.500
Co has 12 neighbours at 2.68–2.76 Å; Re has 12 neighbours at 2.63–2.92 Å; Au has 12 neighbours at 2.72–2.80 Å.
Volume 14.25 Å³/atom. Energy +3.3 meV/atom.

S36, with 48 atoms in the cell that was calculated:
P1; a 7.022, b 10.351, c 10.442, α 69.1, β 74.7, γ 83.3
Co 0.697 0.694 0.667
Co 0.142 0.639 0.834
Co 0.530 0.028 0.167
Co 0.475 0.972 0.834
Co 0.863 0.361 0.167
Co 0.807 0.305 0.834
Re 0.310 0.807 0.338
Re 0.271 0.530 0.422
Re 0.111 0.361 0.920
Re 0.229 0.977 0.078
Re 0.060 0.798 0.587
Re 0.025 0.529 0.669
Re 0.861 0.866 0.159
Re 0.780 0.527 0.916
Re 0.451 0.694 0.914
Re 0.387 0.644 0.587
Re 0.563 0.810 0.078
Re 0.804 0.801 0.836
Re 0.641 0.138 0.334
Re 0.607 0.862 0.421
Re 0.948 0.690 0.425
Re 0.562 0.306 0.079
Re 0.401 0.133 0.585
Re 0.368 0.858 0.668
Re 0.696 0.194 0.668
Re 0.112 0.861 0.917
Re 0.290 0.023 0.417
Re 0.715 0.971 0.587
Re 0.890 0.142 0.079
Re 0.139 0.137 0.840
Re 0.970 0.468 0.337
Re 0.448 0.193 0.920
Re 0.777 0.028 0.920
Re 0.890 0.638 0.077
Re 0.731 0.471 0.588
Re 0.200 0.197 0.160
Re 0.537 0.528 0.159
Re 0.938 0.198 0.417
Re 0.621 0.356 0.417
Re 0.047 0.310 0.586
Re 0.224 0.471 0.078
Re 0.476 0.474 0.837
Au 0.975 0.972 0.334
Au 0.196 0.694 0.168
Au 0.307 0.306 0.334
Au 0.031 0.028 0.666
Au 0.641 0.638 0.334
Au 0.363 0.361 0.667
Co has 12 neighbours at 2.68–2.74 Å; Re has 12 neighbours at 2.60–2.90 Å; Au has 12 neighbours at 2.73–2.79 Å.
Volume 14.25 Å³/atom. Energy +3.3 meV/atom.

S37, with 48 atoms in the cell that was calculated:
Pm; a 10.451, b 5.475, c 12.924, α 90.0, β 112.4, γ 90.0
Co 1a 0.055 0.000 0.973
Co 1a 0.444 0.000 0.028
Co 1b 0.444 0.500 0.529
Co 1a 0.388 0.000 0.306
Co 1b 0.776 0.500 0.862
Co 1a 0.721 0.000 0.640
Re 1a 0.776 0.000 0.861
Re 2c 0.558 0.755 0.722
Re 2c 0.220 0.750 0.895
Re 2c 0.607 0.254 0.447
Re 2c 0.947 0.240 0.276
Re 1a 0.395 0.000 0.808
Re 1b 0.393 0.500 0.308
Re 2c 0.547 0.250 0.222
Re 2c 0.887 0.241 0.051
Re 2c 0.613 0.758 0.943
Re 2c 0.279 0.752 0.111
Re 1b 0.770 0.500 0.365
Re 1a 0.111 0.000 0.194
Re 2c 0.940 0.254 0.781
Re 2c 0.284 0.244 0.610
Re 1a 0.720 0.000 0.134
Re 1b 0.720 0.500 0.640
Re 2c 0.882 0.256 0.560
Re 2c 0.228 0.242 0.392
Re 1b 0.104 0.500 0.699
Re 1a 0.446 0.000 0.529
Re 1a 0.061 0.000 0.471
Re 1b 0.053 0.500 0.969
Re 1b 0.439 0.500 0.031
Au 1b 0.111 0.500 0.195
Au 1b 0.722 0.500 0.140
Au 1b 0.054 0.500 0.473
Au 1a 0.777 0.000 0.362
Au 1b 0.387 0.500 0.806
Au 1a 0.111 0.000 0.695
Co has 12 neighbours at 2.68–2.75 Å; Re has 12 neighbours at 2.62–2.92 Å; Au has 12 neighbours at 2.73–2.81 Å.
Volume 14.25 Å³/atom. Energy +3.5 meV/atom.

S38, with 48 atoms in the cell that was calculated:
P1; a 7.016, b 9.482, c 10.351, α 90.0, β 83.2, γ 90.0
Co 0.252 0.583 0.500
Co 0.751 0.416 0.499
Co 0.917 0.583 0.167
Co 0.417 0.416 0.167
Co 0.084 0.916 0.333
Co 0.918 0.083 0.667
Re 0.412 0.908 0.171
Re 0.760 0.832 0.744
Re 0.414 0.337 0.417
Re 0.588 0.174 0.083
Re 0.918 0.665 0.416
Re 0.920 0.586 0.660
Re 0.921 0.087 0.171
Re 0.754 0.337 0.250
Re 0.081 0.831 0.580
Re 0.588 0.664 0.576
Re 0.245 0.170 0.254
Re 0.084 0.416 0.334
Re 0.081 0.913 0.830
Re 0.416 0.826 0.413
Re 0.082 0.335 0.091
Re 0.251 0.169 0.743
Re 0.581 0.664 0.091
Re 0.585 0.582 0.334
Re 0.589 0.090 0.830
Re 0.425 0.332 0.918
Re 0.753 0.826 0.254
Re 0.251 0.664 0.252
Re 0.912 0.169 0.916
Re 0.750 0.414 0.006
Re 0.759 0.912 0.499
Re 0.087 0.827 0.088
Re 0.748 0.329 0.746
Re 0.923 0.168 0.418
Re 0.244 0.667 0.748
Re 0.250 0.585 0.006
Re 0.243 0.087 0.499
Re 0.085 0.332 0.578
Re 0.410 0.828 0.921
Re 0.925 0.668 0.918
Re 0.587 0.172 0.585
Re 0.419 0.414 0.660
Au 0.749 0.917 0.001
Au 0.583 0.082 0.334
Au 0.419 0.916 0.666
Au 0.251 0.083 0.999
Au 0.585 0.583 0.833
Au 0.085 0.417 0.834
Co has 12 neighbours at 2.67–2.75 Å; Re has 12 neighbours at 2.60–2.90 Å; Au has 12 neighbours at 2.73–2.79 Å.
Volume 14.24 Å³/atom. Energy +3.5 meV/atom.

S39, with 48 atoms in the cell that was calculated:
Pmm2; a 4.386, b 16.415, c 9.500, α 90.0, β 90.0, γ 90.0
Co 2h 0.500 0.834 0.084
Co 2g 0.000 0.333 0.917
Co 1d 0.500 0.500 0.082
Co 1c 0.500 0.000 0.585
Re 2h 0.500 0.836 0.593
Re 2g 0.000 0.248 0.676
Re 2g 0.000 0.418 0.676
Re 2h 0.500 0.748 0.322
Re 2h 0.500 0.585 0.323
Re 2g 0.000 0.334 0.406
Re 2h 0.500 0.667 0.082
Re 2g 0.000 0.415 0.160
Re 2g 0.000 0.252 0.161
Re 2h 0.500 0.582 0.838
Re 2h 0.500 0.751 0.839
Re 1b 0.000 0.500 0.917
Re 1d 0.500 0.500 0.593
Re 2g 0.000 0.917 0.670
Re 1a 0.000 0.000 0.418
Re 2g 0.000 0.083 0.170
Re 2g 0.000 0.169 0.918
Re 2h 0.500 0.081 0.333
Re 1c 0.500 0.000 0.092
Re 2h 0.500 0.914 0.833
Au 2h 0.500 0.667 0.581
Au 1b 0.000 0.500 0.418
Au 2g 0.000 0.168 0.419
Au 1a 0.000 0.000 0.920
Co has 12 neighbours at 2.66–2.75 Å; Re has 12 neighbours at 2.62–2.94 Å; Au has 12 neighbours at 2.73–2.82 Å.
Volume 14.25 Å³/atom. Energy +3.5 meV/atom.

S40, with 64 atoms in the cell that was calculated:
P1; a 8.782, b 10.948, c 10.948, α 60.0, β 90.0, γ 90.0
Co 0.997 0.414 0.046
Co 0.997 0.414 0.546
Co 0.247 0.581 0.213
Co 0.497 0.914 0.546
Co 0.496 0.414 0.047
Co 0.746 0.580 0.713
Co 0.497 0.914 0.046
Co 0.746 0.580 0.213
Re 0.252 0.085 0.460
Re 0.997 0.172 0.539
Re 0.992 0.661 0.803
Re 0.252 0.828 0.462
Re 0.247 0.335 0.213
Re 0.997 0.415 0.295
Re 0.997 0.904 0.301
Re 0.992 0.661 0.543
Re 0.997 0.173 0.295
Re 0.242 0.334 0.456
Re 0.252 0.827 0.718
Re 0.242 0.583 0.458
Re 0.251 0.085 0.962
Re 0.997 0.172 0.039
Re 0.997 0.660 0.299
Re 0.252 0.823 0.967
Re 0.242 0.330 0.717
Re 0.992 0.413 0.798
Re 0.997 0.904 0.802
Re 0.997 0.660 0.047
Re 0.997 0.171 0.796
Re 0.247 0.331 0.962
Re 0.252 0.824 0.216
Re 0.247 0.581 0.967
Re 0.742 0.085 0.460
Re 0.497 0.165 0.539
Re 0.501 0.663 0.800
Re 0.742 0.825 0.466
Re 0.747 0.335 0.213
Re 0.497 0.414 0.292
Re 0.497 0.907 0.299
Re 0.502 0.667 0.543
Re 0.497 0.169 0.297
Re 0.751 0.334 0.456
Re 0.742 0.824 0.717
Re 0.751 0.583 0.461
Re 0.742 0.085 0.961
Re 0.497 0.168 0.041
Re 0.497 0.666 0.294
Re 0.742 0.823 0.967
Re 0.751 0.334 0.716
Re 0.502 0.412 0.802
Re 0.497 0.907 0.801
Re 0.497 0.662 0.047
Re 0.497 0.164 0.803
Re 0.747 0.335 0.960
Re 0.742 0.824 0.216
Re 0.747 0.580 0.964
Au 0.246 0.080 0.213
Au 0.997 0.914 0.546
Au 0.247 0.581 0.713
Au 0.246 0.080 0.713
Au 0.997 0.915 0.046
Au 0.748 0.080 0.213
Au 0.747 0.080 0.713
Au 0.496 0.413 0.547
Co has 12 neighbours at 2.68–2.76 Å; Re has 12 neighbours at 2.59–2.91 Å; Au has 12 neighbours at 2.72–2.80 Å.
Volume 14.25 Å³/atom. Energy +3.6 meV/atom.
